# The electronic structure of Cr2SnCl10, state by state

The nominal charges in Cr2SnCl10 are Cr +3, Sn +4 and Cl -1. A search with a learned interatomic potential found its low states, of which a few were chosen to stand for the rest. The states were relaxed in DFT (VASP 6.6.1, r²SCAN+rVV10, PAW, a cutoff of 600 eV, no spin-orbit coupling and no U), keeping their symmetry. They were picked by the potential's energies, as the lowest states of the close polymorphs and of some unlike ones, so some low states are left out. The relaxations used a coarser k-mesh than the final energies and bands. Spins started parallel, so other magnetic orders weren't tried here. A structure is given by its space group, its conventional cell in Å and degrees, and one atom of each site, with its Wyckoff position and fractional coordinates. Wave vectors and meshes refer to the primitive cell that was calculated, which isn't always the one printed. An atom's neighbours are those within 1.2 times the distance of its nearest, with each distance scaled by the two atoms' covalent radii, and any within the sum of those radii.

S1, an ordered state, has 26 atoms in the cell that was calculated.
Its relaxation, from the learned potential's structure, with the volume in Å³/atom, the pressure in GPa, the largest force in eV/Å and the energy in meV/atom above the last step's:
26.892 +0.86 0.315 +1.15
27.433 +0.58 0.307 +1.05
27.190 +0.08 0.008 0.00
Relaxed:
P1; a 5.919, b 10.289, c 11.767, α 90.1, β 99.5, γ 90.0
Cr 0.888 0.397 0.501
Cr 0.388 0.565 0.501
Cr 0.888 0.064 0.500
Cr 0.388 0.898 0.500
Sn 0.386 0.730 0.000
Sn 0.888 0.227 0.000
Cl 0.579 0.604 0.887
Cl 0.151 0.102 0.118
Cl 0.123 0.856 0.883
Cl 0.650 0.856 0.117
Cl 0.249 0.055 0.616
Cl 0.500 0.731 0.386
Cl 0.749 0.908 0.616
Cl 0.026 0.554 0.385
Cl 0.276 0.731 0.615
Cl 0.027 0.907 0.385
Cl 0.776 0.231 0.615
Cl 0.526 0.407 0.385
Cl 0.000 0.231 0.386
Cl 0.250 0.408 0.616
Cl 0.527 0.054 0.385
Cl 0.750 0.555 0.616
Cl 0.082 0.353 0.887
Cl 0.695 0.354 0.114
Cl 0.625 0.102 0.883
Cl 0.193 0.605 0.114
Cr has 6 Cl at 2.34–2.35 Å; Sn has 4 Cl at 2.30 Å.
By those neighbours, the Cr polyhedra share edges with one another and form sheets; no two Sn share an anion. All the bonds between cations and anions together form isolated groups and sheets.

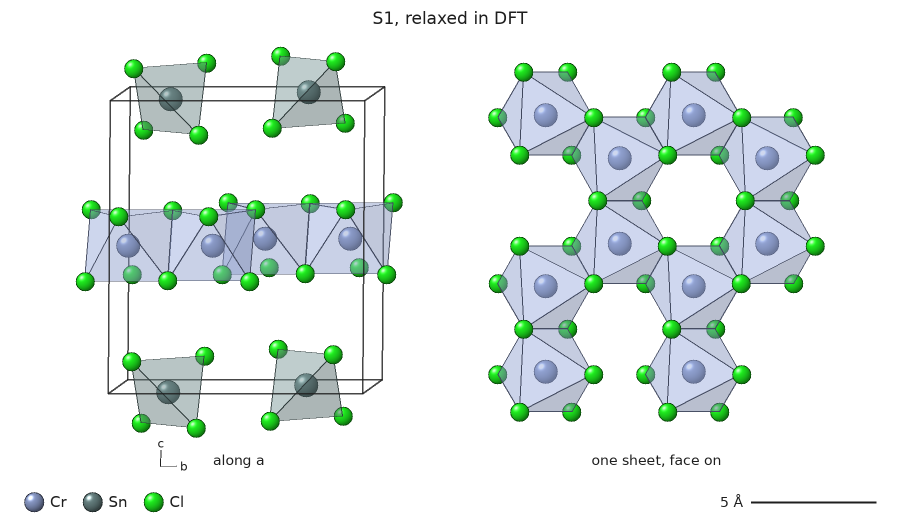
S1, relaxed in DFT, seen along a (left) and as one sheet, face on (right), with its conventional cell outlined. Polyhedra are drawn round Cr and Sn.

Volume 27.19 Å³/atom. Energy +2.5 meV/atom above DFT's lowest, where the learned potential had 0.0 above its own lowest of these.
On the final k-mesh, 4×3×2, the largest force is 0.010 eV/Å.
The gap is 2.60 eV, and the smallest direct one 2.65 eV.
The valence top lies at Z in the up spin, and is 69% Cr d and 30% Cl p. Its inverse masses along x, y and z are 0.45, 0.26 and 0.02 per electron mass.
The conduction bottom lies at k = (0.250, 0.333, 0.500) in the calculated cell's axes in the up spin, and is 79% Cr d and 18% Cl p. Its inverse masses along x, y and z are 0.34, 0.27 and 0.18 per electron mass.
The net moment's size is 12.00 μB for the 26 atoms, with Cr 2.71 in the atoms' spheres.
The relaxation and the bands in r²SCAN+rVV10 took 7485 s on 16 CPU cores (Intel(R) Xeon(R) Processor @ 2.80GHz).
The bands nearest the valence top, in eV from it, for the up spin:
Γ: -0.50 -0.47 -0.45 -0.38 -0.26 -0.24 -0.22 0.00 2.65 2.66 2.66 2.67 2.72 2.76 2.83 2.85
X: -0.51 -0.51 -0.38 -0.38 -0.20 -0.20 -0.09 -0.09 2.64 2.64 2.66 2.67 2.73 2.74 2.80 2.80
Y: -0.43 -0.42 -0.31 -0.31 -0.18 -0.18 -0.12 -0.12 2.62 2.62 2.68 2.69 2.73 2.73 2.81 2.81
Z: -0.49 -0.47 -0.43 -0.38 -0.26 -0.25 -0.23 0.00 2.65 2.65 2.66 2.67 2.74 2.76 2.84 2.84
R_2: -0.47 -0.47 -0.38 -0.38 -0.20 -0.20 -0.02 -0.02 2.65 2.65 2.67 2.67 2.75 2.75 2.75 2.75
T_2: -0.42 -0.42 -0.32 -0.32 -0.19 -0.19 -0.12 -0.12 2.62 2.63 2.69 2.69 2.75 2.75 2.80 2.81
U_2: -0.52 -0.51 -0.38 -0.37 -0.20 -0.19 -0.10 -0.09 2.65 2.65 2.65 2.66 2.72 2.73 2.81 2.81
V_2: -0.46 -0.46 -0.38 -0.38 -0.20 -0.20 -0.02 -0.02 2.65 2.65 2.66 2.66 2.72 2.72 2.75 2.75
0.5 of the way from Γ to X: -0.50 -0.47 -0.42 -0.37 -0.23 -0.21 -0.19 -0.03 2.64 2.65 2.66 2.67 2.74 2.75 2.80 2.82
0.5 of the way from Y to Γ: -0.40 -0.37 -0.36 -0.34 -0.23 -0.18 -0.15 -0.12 2.62 2.66 2.68 2.69 2.72 2.73 2.83 2.83
0.5 of the way from Γ to Z: -0.49 -0.46 -0.45 -0.38 -0.26 -0.24 -0.22 0.00 2.65 2.66 2.66 2.67 2.73 2.76 2.83 2.84
0.5 of the way from R_2 to Γ: -0.48 -0.40 -0.37 -0.33 -0.20 -0.18 -0.10 -0.10 2.62 2.64 2.65 2.69 2.71 2.74 2.80 2.82
0.5 of the way from Γ to T_2: -0.39 -0.37 -0.36 -0.34 -0.23 -0.18 -0.15 -0.12 2.62 2.66 2.67 2.68 2.72 2.72 2.83 2.83
0.5 of the way from U_2 to Γ: -0.50 -0.48 -0.41 -0.37 -0.23 -0.21 -0.19 -0.03 2.64 2.65 2.66 2.67 2.73 2.76 2.79 2.83
0.5 of the way from Γ to V_2: -0.48 -0.40 -0.37 -0.33 -0.20 -0.18 -0.11 -0.10 2.63 2.65 2.66 2.69 2.73 2.74 2.81 2.81
The bands nearest the valence top, in eV from it, for the down spin:
Γ: -1.11 -1.09 -1.08 -1.03 -0.98 -0.85 -0.84 -0.82 3.05 3.10 3.22 3.36 3.36 3.38 3.54 3.55
X: -1.25 -1.19 -1.14 -1.05 -0.95 -0.93 -0.91 -0.87 3.20 3.20 3.25 3.28 3.40 3.43 3.46 3.47
Y: -1.22 -1.22 -1.13 -1.13 -1.04 -1.04 -0.98 -0.98 3.16 3.16 3.19 3.19 3.33 3.33 3.43 3.43
Z: -1.18 -1.18 -1.11 -1.01 -0.98 -0.86 -0.84 -0.82 3.10 3.14 3.23 3.32 3.36 3.43 3.54 3.54
R_2: -1.24 -1.24 -1.14 -1.14 -1.06 -1.06 -0.84 -0.83 3.08 3.08 3.21 3.21 3.33 3.33 3.55 3.56
T_2: -1.20 -1.20 -1.18 -1.17 -1.03 -1.02 -0.97 -0.97 3.17 3.17 3.19 3.19 3.31 3.31 3.44 3.44
U_2: -1.28 -1.22 -1.12 -1.05 -0.98 -0.97 -0.93 -0.92 3.25 3.25 3.26 3.27 3.38 3.38 3.46 3.49
V_2: -1.19 -1.19 -1.17 -1.17 -1.07 -1.07 -0.83 -0.83 3.08 3.08 3.23 3.23 3.31 3.31 3.56 3.56
0.5 of the way from Γ to X: -1.16 -1.15 -1.09 -1.01 -0.96 -0.95 -0.87 -0.86 3.10 3.17 3.24 3.31 3.37 3.39 3.54 3.54
0.5 of the way from Y to Γ: -1.22 -1.18 -1.13 -1.08 -1.02 -1.02 -0.95 -0.93 3.13 3.16 3.20 3.27 3.37 3.39 3.42 3.49
0.5 of the way from Γ to Z: -1.15 -1.10 -1.10 -1.03 -1.00 -0.86 -0.84 -0.82 3.10 3.10 3.22 3.33 3.36 3.41 3.54 3.55
0.5 of the way from R_2 to Γ: -1.24 -1.19 -1.16 -1.14 -1.02 -0.98 -0.94 -0.92 3.17 3.19 3.20 3.25 3.36 3.42 3.43 3.47
0.5 of the way from Γ to T_2: -1.20 -1.19 -1.17 -1.11 -1.02 -1.00 -0.95 -0.94 3.16 3.16 3.17 3.28 3.37 3.39 3.41 3.49
0.5 of the way from U_2 to Γ: -1.19 -1.12 -1.10 -1.02 -0.98 -0.96 -0.89 -0.87 3.14 3.17 3.25 3.31 3.34 3.40 3.52 3.55
0.5 of the way from Γ to V_2: -1.23 -1.22 -1.15 -1.11 -1.03 -0.99 -0.93 -0.90 3.15 3.20 3.21 3.26 3.35 3.41 3.44 3.47
The density of states per eV and atom, smeared by 0.1 eV, against the energy in eV from the valence top. An orbital's share counts only what lies in the atoms' spheres. Energies with no states are left out. Columns: total, Cl p, Cr d, Sn s, Sn p, up, down.
-6.8: 0.12 0.02 0.00 0.03 0.00 0.06 0.06
-6.6: 0.60 0.10 0.00 0.15 0.00 0.30 0.30
-6.4: 0.06 0.01 0.00 0.01 0.00 0.03 0.03
-5.0: 0.11 0.03 0.01 0.00 0.00 0.11 0.00
-4.8: 0.24 0.07 0.01 0.00 0.00 0.21 0.02
-4.6: 0.39 0.11 0.02 0.00 0.00 0.17 0.23
-4.4: 0.38 0.11 0.02 0.00 0.00 0.25 0.13
-4.2: 0.63 0.18 0.05 0.00 0.00 0.40 0.23
-4.0: 1.10 0.33 0.08 0.00 0.01 0.67 0.43
-3.8: 1.32 0.41 0.08 0.00 0.05 0.58 0.74
-3.6: 1.51 0.47 0.08 0.00 0.11 0.73 0.78
-3.4: 1.58 0.50 0.11 0.00 0.11 0.88 0.70
-3.2: 1.02 0.32 0.12 0.00 0.03 0.49 0.53
-3.0: 0.59 0.19 0.08 0.00 0.00 0.16 0.43
-2.8: 0.62 0.20 0.09 0.00 0.00 0.34 0.28
-2.6: 0.68 0.23 0.08 0.00 0.00 0.34 0.34
-2.4: 0.82 0.29 0.08 0.00 0.00 0.38 0.44
-2.2: 1.27 0.46 0.06 0.00 0.00 0.67 0.60
-2.0: 1.39 0.52 0.06 0.00 0.00 0.70 0.69
-1.8: 1.53 0.58 0.09 0.00 0.00 0.82 0.71
-1.6: 1.79 0.70 0.08 0.00 0.00 0.92 0.87
-1.4: 2.18 0.89 0.07 0.00 0.00 1.08 1.10
-1.2: 1.92 0.80 0.07 0.00 0.00 0.92 1.00
-1.0: 1.14 0.45 0.12 0.00 0.00 0.45 0.68
-0.8: 0.49 0.14 0.16 0.00 0.00 0.27 0.22
-0.6: 0.36 0.07 0.19 0.00 0.00 0.35 0.01
-0.4: 0.75 0.13 0.42 0.00 0.00 0.75 0.00
-0.2: 0.59 0.11 0.32 0.00 0.00 0.59 0.00
0.0: 0.24 0.05 0.12 0.00 0.00 0.24 0.00
0.2: 0.01 0.00 0.00 0.00 0.00 0.01 0.00
2.4: 0.03 0.00 0.02 0.00 0.00 0.03 0.00
2.6: 0.69 0.10 0.44 0.00 0.00 0.69 0.00
2.8: 0.76 0.12 0.48 0.00 0.00 0.76 0.00
3.0: 0.19 0.02 0.10 0.01 0.00 0.07 0.12
3.2: 0.76 0.10 0.33 0.06 0.00 0.13 0.63
3.4: 0.86 0.13 0.35 0.08 0.00 0.23 0.63
3.6: 0.61 0.04 0.43 0.01 0.00 0.02 0.59
3.8: 0.62 0.03 0.47 0.00 0.00 0.00 0.62
4.0: 0.60 0.05 0.43 0.00 0.00 0.00 0.60
4.2: 0.91 0.08 0.66 0.00 0.00 0.00 0.91
4.4: 0.12 0.01 0.09 0.00 0.00 0.00 0.12
5.8: 0.03 0.00 0.00 0.00 0.01 0.02 0.02
6.0: 0.20 0.02 0.00 0.00 0.05 0.11 0.10
6.2: 0.55 0.06 0.00 0.00 0.14 0.28 0.27
6.4: 0.63 0.07 0.00 0.00 0.17 0.32 0.31
6.6: 0.55 0.06 0.00 0.00 0.15 0.27 0.28
6.8: 0.26 0.03 0.00 0.00 0.08 0.13 0.14
7.0: 0.08 0.01 0.00 0.00 0.02 0.04 0.04
7.2: 0.03 0.00 0.00 0.00 0.00 0.02 0.01
7.4: 0.04 0.00 0.00 0.00 0.00 0.02 0.02
7.6: 0.11 0.01 0.00 0.00 0.00 0.06 0.04
7.8: 0.16 0.01 0.00 0.00 0.00 0.08 0.08
8.0: 0.20 0.01 0.00 0.00 0.00 0.14 0.06
8.2: 0.29 0.01 0.00 0.00 0.00 0.20 0.09
8.4: 0.52 0.02 0.00 0.00 0.01 0.31 0.21
8.6: 0.57 0.03 0.00 0.00 0.01 0.27 0.30

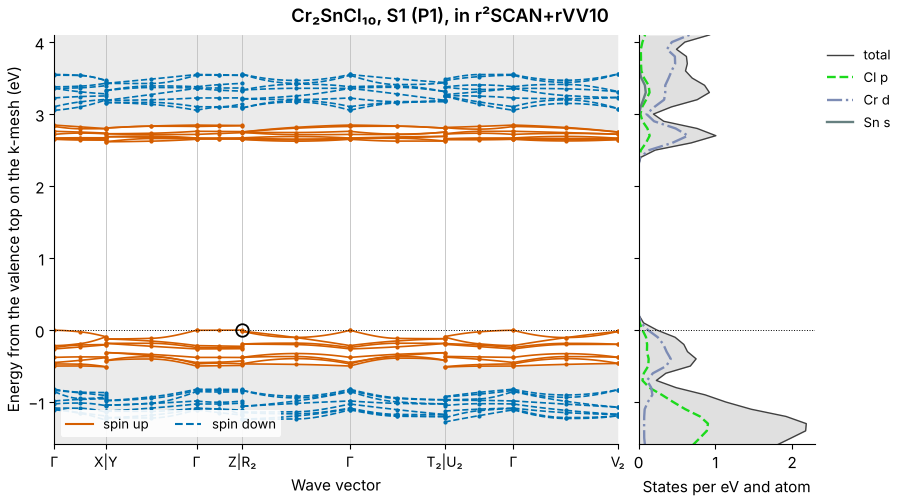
Bands and density of states of S1, in its cell of 26 atoms. The gap is 2.60 eV and indirect. The valence top lies at Z with most weight on Cr d, and the conduction bottom at k = (0.25, 0.33, 0.50) in the calculated cell's axes with most on Cr d. Dots are calculated levels and lines join them in order of energy; only 16 bands round the valence top were kept for each spin, and any others lie in the grey areas. A ring marks the valence top.

S12, an ordered state, has 52 atoms in the cell that was calculated.
Relaxed:
P1; a 10.294, b 11.865, c 13.158, α 116.2, β 90.0, γ 90.0
Cr 0.841 0.152 0.560
Cr 0.674 0.902 0.557
Cr 0.341 0.902 0.557
Cr 0.174 0.152 0.560
Cr 0.841 0.652 0.559
Cr 0.675 0.402 0.559
Cr 0.341 0.402 0.559
Cr 0.175 0.652 0.558
Sn 0.509 0.599 0.109
Sn 0.009 0.454 0.009
Sn 0.509 0.021 0.074
Sn 0.009 0.033 0.044
Cl 0.685 0.296 0.673
Cl 0.830 0.045 0.673
Cl 0.508 0.031 0.670
Cl 0.686 0.009 0.445
Cl 0.831 0.758 0.445
Cl 0.008 0.023 0.447
Cl 0.009 0.913 0.142
Cl 0.692 0.723 0.160
Cl 0.825 0.330 0.958
Cl 0.509 0.140 0.976
Cl 0.186 0.045 0.673
Cl 0.331 0.296 0.673
Cl 0.008 0.281 0.675
Cl 0.185 0.758 0.445
Cl 0.330 0.009 0.445
Cl 0.508 0.774 0.443
Cl 0.509 0.811 0.947
Cl 0.193 0.331 0.958
Cl 0.325 0.722 0.159
Cl 0.009 0.242 0.171
Cl 0.681 0.794 0.670
Cl 0.830 0.548 0.674
Cl 0.508 0.532 0.670
Cl 0.686 0.507 0.444
Cl 0.834 0.260 0.448
Cl 0.008 0.522 0.447
Cl 0.008 0.575 0.201
Cl 0.685 0.069 0.194
Cl 0.833 0.984 0.925
Cl 0.509 0.478 0.916
Cl 0.186 0.548 0.673
Cl 0.334 0.794 0.669
Cl 0.008 0.781 0.672
Cl 0.181 0.260 0.448
Cl 0.330 0.507 0.444
Cl 0.508 0.273 0.446
Cl 0.509 0.469 0.196
Cl 0.185 0.985 0.924
Cl 0.333 0.069 0.193
Cl 0.008 0.585 0.922
Cr has 6 Cl at 2.34–2.35 Å; Sn has 4 Cl at 2.29–2.31 Å.
By those neighbours, the Cr polyhedra share edges with one another and form sheets; no two Sn share an anion. All the bonds between cations and anions together form isolated groups and sheets.
Volume 27.73 Å³/atom. Energy +4.5 meV/atom above DFT's lowest, where the learned potential had +1.2 above its own lowest of these.
On the final k-mesh, 3×2×2, the largest force is 0.015 eV/Å.
The gap is 2.61 eV, and the smallest direct one 2.63 eV.
The valence top lies at k = (0.000, 0.000, 0.000) in the calculated cell's axes in the up spin, and is 70% Cr d and 30% Cl p. Its inverse masses along x, y and z are 0.24, 0.48 and 0.07 per electron mass.
The conduction bottom lies at k = (0.333, 0.500, 0.000) in the calculated cell's axes in the up spin, and is 80% Cr d and 18% Cl p. Its inverse masses along x, y and z are 0.32, -0.02 and 0.07 per electron mass.
The net moment's size is 24.00 μB for the 52 atoms, with Cr 2.71 in the atoms' spheres.
The relaxation and the bands in r²SCAN+rVV10 took 24843 s on 16 CPU cores (Intel(R) Xeon(R) Processor @ 2.80GHz).

S13, an ordered state, has 52 atoms in the cell that was calculated.
Relaxed:
P1; a 11.856, b 11.856, c 12.418, α 99.5, β 99.3, γ 119.9
Cr 0.107 0.508 0.545
Cr 0.940 0.675 0.546
Cr 0.606 0.508 0.546
Cr 0.440 0.675 0.545
Cr 0.107 0.008 0.545
Cr 0.940 0.174 0.545
Cr 0.607 0.008 0.545
Cr 0.440 0.175 0.546
Sn 0.559 0.127 0.993
Sn 0.074 0.041 0.045
Sn 0.472 0.643 0.046
Sn 0.988 0.557 0.098
Cl 0.913 0.482 0.902
Cl 0.720 0.104 0.929
Cl 0.634 0.203 0.189
Cl 0.313 0.557 0.660
Cl 0.235 0.627 0.432
Cl 0.989 0.881 0.660
Cl 0.058 0.302 0.431
Cl 0.912 0.479 0.431
Cl 0.137 0.205 0.659
Cl 0.944 0.039 0.164
Cl 0.354 0.923 0.928
Cl 0.294 0.134 0.151
Cl 0.193 0.762 0.163
Cl 0.811 0.557 0.659
Cl 0.734 0.626 0.431
Cl 0.489 0.380 0.660
Cl 0.558 0.802 0.431
Cl 0.410 0.478 0.432
Cl 0.637 0.705 0.659
Cl 0.536 0.288 0.929
Cl 0.076 0.171 0.927
Cl 0.603 0.645 0.927
Cl 0.471 0.514 0.164
Cl 0.312 0.055 0.659
Cl 0.234 0.125 0.431
Cl 0.988 0.380 0.659
Cl 0.060 0.803 0.432
Cl 0.910 0.977 0.432
Cl 0.134 0.702 0.660
Cl 0.827 0.580 0.162
Cl 0.252 0.551 0.940
Cl 0.011 0.396 0.162
Cl 0.983 0.821 0.940
Cl 0.812 0.057 0.660
Cl 0.735 0.126 0.432
Cl 0.487 0.880 0.659
Cl 0.558 0.303 0.432
Cl 0.413 0.980 0.431
Cl 0.635 0.203 0.660
Cl 0.564 0.864 0.151
Cr has 6 Cl at 2.34–2.35 Å; Sn has 4 Cl at 2.30 Å.
By those neighbours, the Cr polyhedra share edges with one another and form sheets; no two Sn share an anion. All the bonds between cations and anions together form isolated groups and sheets.
Volume 27.53 Å³/atom. Energy +4.0 meV/atom above DFT's lowest, where the learned potential had +1.2 above its own lowest of these.
On the final k-mesh, 3×3×2, the largest force is 0.013 eV/Å.
The gap is 2.60 eV, and the smallest direct one 2.64 eV.
The valence top lies at k = (0.000, 0.000, 0.500) in the calculated cell's axes in the up spin, and is 70% Cr d and 30% Cl p. Its inverse masses along x, y and z are 0.36, 0.32 and 0.02 per electron mass.
The conduction bottom lies at k = (0.333, 0.333, 0.500) in the calculated cell's axes in the up spin, and is 80% Cr d and 18% Cl p. Its inverse masses along x, y and z are 0.14, 0.09 and -0.04 per electron mass.
The net moment's size is 24.00 μB for the 52 atoms, with Cr 2.71 in the atoms' spheres.
The relaxation and the bands in r²SCAN+rVV10 took 20185 s on 16 CPU cores (AMD EPYC).

S2, an ordered state, has 52 atoms in the cell that was calculated.
Its relaxation, from the learned potential's structure, with the volume in Å³/atom, the pressure in GPa, the largest force in eV/Å and the energy in meV/atom above the last step's:
27.468 +0.83 0.314 +1.20
28.003 +0.58 0.307 +1.08
27.807 +0.05 0.011 +0.01
27.711 +0.10 0.007 0.00
Relaxed:
C2; a 24.323, b 10.254, c 11.901, α 90.0, β 103.8, γ 90.0
Cr 4c 0.001 0.683 0.250
Cr 2b 0.000 0.848 0.500
Cr 4c 0.001 0.349 0.750
Cr 2a 0.000 0.184 0.000
Cr 2a 0.000 0.850 0.000
Cr 2b 0.000 0.181 0.500
Sn 4c 0.226 0.831 0.448
Sn 4c 0.227 0.202 0.948
Cl 4c 0.443 0.517 0.900
Cl 4c 0.057 0.515 0.351
Cl 4c 0.057 0.015 0.600
Cl 4c 0.443 0.016 0.149
Cl 4c 0.296 0.154 0.674
Cl 4c 0.193 0.796 0.611
Cl 4c 0.296 0.879 0.174
Cl 4c 0.323 0.179 0.001
Cl 4c 0.323 0.855 0.501
Cl 4c 0.312 0.519 0.643
Cl 4c 0.193 0.236 0.110
Cl 4c 0.445 0.342 0.136
Cl 4c 0.057 0.839 0.367
Cl 4c 0.055 0.189 0.364
Cl 4c 0.443 0.693 0.133
Cl 4c 0.444 0.841 0.883
Cl 4c 0.057 0.339 0.616
Cl 4c 0.056 0.691 0.617
Cl 4c 0.443 0.193 0.884
Cl 4c 0.188 0.014 0.856
Cr has 6 Cl at 2.34–2.35 Å; Sn has 4 Cl at 2.29–2.31 Å.
By those neighbours, the Cr polyhedra share edges with one another and form sheets; no two Sn share an anion. All the bonds between cations and anions together form isolated groups and sheets.

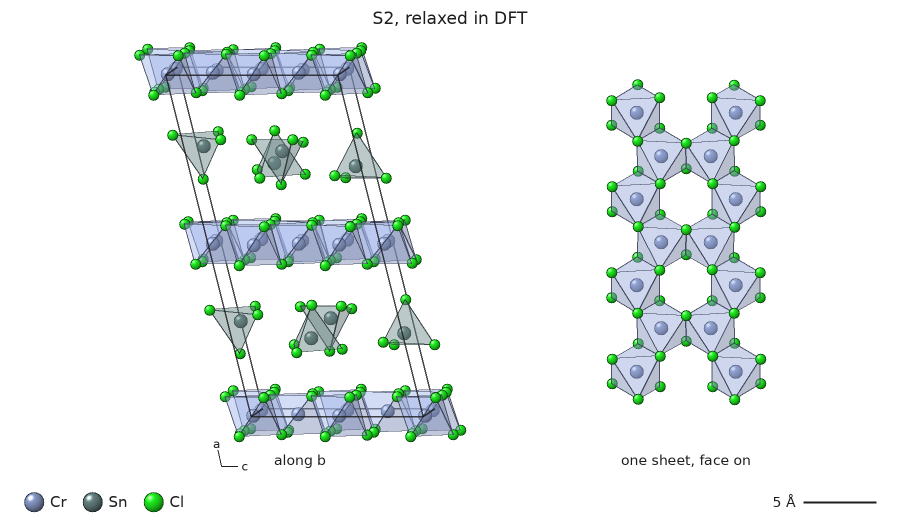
S2, relaxed in DFT, seen along b (left) and as one sheet, face on (right), with its conventional cell outlined. Polyhedra are drawn round Cr and Sn.

Volume 27.71 Å³/atom. Energy +3.5 meV/atom above DFT's lowest, where the learned potential had +0.2 above its own lowest of these.
On the final k-mesh, 3×2×2, the largest force is 0.013 eV/Å.
The gap is 2.61 eV, and direct.
The valence top lies at k = (0.000, 0.000, 0.000) in the calculated cell's axes in the up spin, and is 70% Cr d and 30% Cl p. Its inverse masses along x, y and z are 0.03, 0.22 and 0.45 per electron mass.
The conduction bottom lies at k = (0.000, 0.000, 0.000) in the calculated cell's axes in the up spin, and is 81% Cr d and 18% Cl p. Its inverse masses along x, y and z are -0.04, 0.13 and -0.12 per electron mass.
The net moment's size is 24.00 μB for the 52 atoms, with Cr 2.71 in the atoms' spheres.
The relaxation and the bands in r²SCAN+rVV10 took 14251 s on 16 CPU cores (AMD EPYC).
The bands nearest the valence top, in eV from it, for the up spin:
Γ: -0.24 -0.24 -0.19 -0.17 -0.17 -0.09 -0.09 0.00 2.61 2.66 2.66 2.68 2.69 2.69 2.71 2.71
C: -0.20 -0.20 -0.18 -0.17 -0.12 -0.06 0.00 0.00 2.62 2.66 2.67 2.67 2.67 2.68 2.68 2.69
C_2: -0.20 -0.20 -0.18 -0.17 -0.12 -0.06 0.00 0.00 2.62 2.66 2.67 2.67 2.67 2.68 2.68 2.69
Y_2: -0.24 -0.24 -0.19 -0.17 -0.16 -0.09 -0.08 0.00 2.61 2.64 2.66 2.68 2.68 2.69 2.70 2.71
M_2: -0.20 -0.20 -0.17 -0.17 -0.12 -0.12 -0.11 -0.11 2.64 2.64 2.67 2.67 2.69 2.69 2.70 2.70
D: -0.18 -0.18 -0.16 -0.16 -0.07 -0.07 -0.06 -0.06 2.61 2.61 2.63 2.63 2.69 2.69 2.71 2.71
D_2: -0.18 -0.18 -0.16 -0.16 -0.07 -0.07 -0.06 -0.06 2.61 2.61 2.63 2.63 2.69 2.69 2.71 2.71
A: -0.20 -0.20 -0.18 -0.18 -0.13 -0.13 -0.11 -0.11 2.64 2.64 2.67 2.67 2.68 2.68 2.70 2.70
L_2: -0.18 -0.18 -0.17 -0.16 -0.07 -0.07 -0.06 -0.06 2.61 2.61 2.63 2.63 2.69 2.70 2.71 2.72
V_2: -0.20 -0.19 -0.17 -0.17 -0.09 -0.09 0.00 0.01 2.62 2.66 2.66 2.67 2.67 2.67 2.68 2.69
0.2 of the way from Γ to C: -0.23 -0.23 -0.20 -0.18 -0.17 -0.07 -0.07 0.00 2.61 2.66 2.66 2.68 2.68 2.69 2.70 2.71
0.4 of the way from Γ to C: -0.22 -0.20 -0.20 -0.18 -0.17 -0.04 -0.03 -0.01 2.62 2.66 2.67 2.68 2.68 2.68 2.69 2.70
0.6 of the way from Γ to C: -0.21 -0.19 -0.19 -0.16 -0.14 -0.05 -0.01 -0.01 2.62 2.66 2.67 2.67 2.68 2.68 2.69 2.69
0.8 of the way from Γ to C: -0.20 -0.19 -0.19 -0.16 -0.10 -0.08 0.01 0.01 2.62 2.66 2.66 2.66 2.67 2.67 2.68 2.69
0.2 of the way from C_2 to Y_2: -0.21 -0.20 -0.18 -0.18 -0.15 -0.04 -0.01 -0.01 2.62 2.66 2.67 2.67 2.67 2.68 2.69 2.69
0.4 of the way from C_2 to Y_2: -0.21 -0.20 -0.19 -0.19 -0.18 -0.04 -0.03 -0.01 2.62 2.66 2.66 2.67 2.68 2.69 2.69 2.70
0.6 of the way from C_2 to Y_2: -0.23 -0.22 -0.19 -0.19 -0.18 -0.06 -0.05 -0.01 2.62 2.65 2.66 2.67 2.68 2.69 2.70 2.70
0.8 of the way from C_2 to Y_2: -0.24 -0.23 -0.19 -0.18 -0.17 -0.08 -0.07 0.00 2.61 2.65 2.66 2.68 2.68 2.69 2.70 2.71
0.2 of the way from Y_2 to Γ: -0.24 -0.24 -0.19 -0.17 -0.16 -0.09 -0.08 0.00 2.61 2.65 2.67 2.68 2.68 2.69 2.70 2.71
0.4 of the way from Y_2 to Γ: -0.24 -0.24 -0.19 -0.17 -0.16 -0.09 -0.08 0.00 2.61 2.65 2.67 2.68 2.68 2.69 2.70 2.71
0.6 of the way from Y_2 to Γ: -0.24 -0.24 -0.19 -0.17 -0.16 -0.09 -0.09 0.00 2.61 2.65 2.67 2.68 2.69 2.69 2.70 2.71
0.8 of the way from Y_2 to Γ: -0.24 -0.24 -0.19 -0.17 -0.17 -0.09 -0.09 0.00 2.61 2.66 2.67 2.68 2.69 2.69 2.71 2.71
0.2 of the way from Γ to M_2: -0.24 -0.23 -0.19 -0.18 -0.16 -0.11 -0.08 -0.01 2.61 2.65 2.68 2.68 2.69 2.69 2.70 2.71
0.4 of the way from Γ to M_2: -0.22 -0.21 -0.19 -0.18 -0.15 -0.13 -0.08 -0.02 2.60 2.65 2.67 2.68 2.68 2.69 2.70 2.70
0.6 of the way from Γ to M_2: -0.21 -0.20 -0.19 -0.17 -0.15 -0.15 -0.08 -0.04 2.60 2.65 2.67 2.68 2.68 2.69 2.69 2.71
0.8 of the way from Γ to M_2: -0.20 -0.19 -0.17 -0.17 -0.15 -0.14 -0.10 -0.07 2.62 2.65 2.66 2.68 2.68 2.69 2.69 2.71
0.2 of the way from M_2 to D: -0.19 -0.19 -0.17 -0.17 -0.12 -0.12 -0.10 -0.10 2.64 2.64 2.66 2.66 2.68 2.68 2.70 2.70
0.4 of the way from M_2 to D: -0.19 -0.19 -0.17 -0.17 -0.11 -0.11 -0.09 -0.09 2.64 2.64 2.66 2.66 2.67 2.67 2.70 2.70
0.6 of the way from M_2 to D: -0.18 -0.18 -0.17 -0.17 -0.10 -0.10 -0.07 -0.07 2.63 2.63 2.66 2.66 2.67 2.67 2.70 2.70
0.8 of the way from M_2 to D: -0.18 -0.18 -0.16 -0.16 -0.08 -0.08 -0.06 -0.06 2.62 2.62 2.64 2.64 2.69 2.69 2.70 2.70
0.2 of the way from D_2 to A: -0.18 -0.18 -0.16 -0.16 -0.08 -0.08 -0.06 -0.06 2.61 2.61 2.63 2.63 2.69 2.69 2.71 2.71
0.4 of the way from D_2 to A: -0.19 -0.19 -0.17 -0.17 -0.09 -0.09 -0.07 -0.07 2.62 2.62 2.65 2.65 2.68 2.68 2.70 2.70
0.6 of the way from D_2 to A: -0.19 -0.19 -0.17 -0.17 -0.10 -0.10 -0.08 -0.08 2.63 2.63 2.66 2.66 2.67 2.67 2.70 2.70
0.8 of the way from D_2 to A: -0.19 -0.19 -0.18 -0.18 -0.12 -0.12 -0.10 -0.10 2.64 2.64 2.67 2.67 2.68 2.68 2.70 2.70
0.2 of the way from A to Γ: -0.20 -0.20 -0.18 -0.17 -0.15 -0.14 -0.10 -0.08 2.62 2.66 2.66 2.68 2.68 2.69 2.70 2.71
0.4 of the way from A to Γ: -0.21 -0.20 -0.19 -0.17 -0.16 -0.15 -0.09 -0.04 2.61 2.66 2.67 2.68 2.68 2.69 2.69 2.71
0.6 of the way from A to Γ: -0.23 -0.22 -0.19 -0.18 -0.16 -0.13 -0.08 -0.02 2.61 2.65 2.67 2.68 2.68 2.69 2.70 2.70
0.8 of the way from A to Γ: -0.24 -0.23 -0.19 -0.17 -0.16 -0.11 -0.08 -0.01 2.61 2.66 2.67 2.68 2.68 2.69 2.70 2.71
0.2 of the way from L_2 to Γ: -0.19 -0.18 -0.17 -0.15 -0.10 -0.09 -0.05 -0.04 2.60 2.62 2.63 2.65 2.68 2.69 2.70 2.71
0.4 of the way from L_2 to Γ: -0.21 -0.18 -0.18 -0.16 -0.13 -0.07 -0.06 -0.03 2.61 2.64 2.65 2.66 2.67 2.69 2.70 2.70
0.6 of the way from L_2 to Γ: -0.22 -0.20 -0.19 -0.18 -0.17 -0.07 -0.04 -0.03 2.62 2.64 2.66 2.67 2.68 2.69 2.70 2.71
0.8 of the way from L_2 to Γ: -0.23 -0.22 -0.20 -0.18 -0.17 -0.09 -0.07 -0.01 2.61 2.65 2.67 2.68 2.68 2.69 2.70 2.71
0.2 of the way from Γ to V_2: -0.23 -0.23 -0.19 -0.18 -0.17 -0.08 -0.07 0.00 2.61 2.66 2.66 2.68 2.68 2.69 2.70 2.71
0.4 of the way from Γ to V_2: -0.23 -0.20 -0.20 -0.19 -0.17 -0.05 -0.04 -0.01 2.62 2.66 2.67 2.68 2.68 2.68 2.70 2.70
0.6 of the way from Γ to V_2: -0.21 -0.20 -0.19 -0.17 -0.16 -0.04 -0.02 -0.01 2.62 2.66 2.67 2.67 2.68 2.68 2.69 2.69
0.8 of the way from Γ to V_2: -0.21 -0.19 -0.18 -0.17 -0.12 -0.06 0.00 0.00 2.62 2.66 2.67 2.67 2.67 2.68 2.68 2.69
The bands nearest the valence top, in eV from it, for the down spin:
Γ: -1.00 -1.00 -0.98 -0.96 -0.94 -0.82 -0.81 -0.81 3.08 3.12 3.20 3.20 3.20 3.23 3.25 3.31
C: -1.02 -1.00 -0.99 -0.96 -0.90 -0.90 -0.83 -0.82 3.12 3.12 3.19 3.24 3.24 3.26 3.27 3.29
C_2: -1.02 -1.00 -0.99 -0.96 -0.90 -0.90 -0.83 -0.82 3.12 3.12 3.19 3.24 3.24 3.26 3.27 3.29
Y_2: -1.03 -0.98 -0.95 -0.95 -0.94 -0.82 -0.81 -0.81 3.08 3.17 3.19 3.20 3.21 3.23 3.25 3.32
M_2: -0.99 -0.99 -0.97 -0.97 -0.93 -0.93 -0.92 -0.92 3.16 3.16 3.19 3.19 3.30 3.30 3.32 3.33
D: -0.98 -0.98 -0.96 -0.96 -0.94 -0.94 -0.92 -0.92 3.22 3.23 3.25 3.25 3.25 3.25 3.31 3.31
D_2: -0.98 -0.98 -0.96 -0.96 -0.94 -0.94 -0.92 -0.92 3.22 3.23 3.25 3.25 3.25 3.25 3.31 3.31
A: -1.02 -1.02 -0.95 -0.94 -0.93 -0.93 -0.92 -0.92 3.16 3.16 3.19 3.19 3.26 3.26 3.29 3.29
L_2: -0.98 -0.98 -0.97 -0.96 -0.95 -0.93 -0.93 -0.92 3.23 3.23 3.24 3.24 3.26 3.26 3.27 3.28
V_2: -1.01 -1.01 -0.96 -0.95 -0.93 -0.91 -0.82 -0.81 3.11 3.12 3.22 3.23 3.24 3.25 3.28 3.29
0.2 of the way from Γ to C: -0.99 -0.99 -0.96 -0.96 -0.92 -0.86 -0.83 -0.82 3.09 3.14 3.18 3.19 3.21 3.22 3.25 3.30
0.4 of the way from Γ to C: -1.00 -0.99 -0.97 -0.94 -0.90 -0.89 -0.86 -0.85 3.12 3.15 3.16 3.18 3.23 3.23 3.28 3.30
0.6 of the way from Γ to C: -1.01 -0.99 -0.97 -0.93 -0.91 -0.89 -0.85 -0.83 3.12 3.13 3.17 3.23 3.24 3.24 3.30 3.31
0.8 of the way from Γ to C: -1.01 -1.00 -0.98 -0.94 -0.92 -0.91 -0.82 -0.82 3.11 3.12 3.19 3.24 3.24 3.27 3.28 3.29
0.2 of the way from C_2 to Y_2: -1.03 -0.99 -0.99 -0.98 -0.89 -0.88 -0.85 -0.84 3.13 3.14 3.16 3.22 3.23 3.24 3.26 3.31
0.4 of the way from C_2 to Y_2: -1.01 -0.98 -0.97 -0.97 -0.88 -0.88 -0.86 -0.85 3.13 3.15 3.16 3.21 3.22 3.23 3.26 3.32
0.6 of the way from C_2 to Y_2: -1.03 -0.98 -0.96 -0.91 -0.91 -0.89 -0.84 -0.83 3.11 3.17 3.18 3.19 3.22 3.22 3.25 3.32
0.8 of the way from C_2 to Y_2: -1.03 -0.98 -0.96 -0.94 -0.93 -0.83 -0.83 -0.81 3.09 3.17 3.19 3.19 3.21 3.22 3.25 3.32
0.2 of the way from Y_2 to Γ: -1.03 -0.98 -0.95 -0.95 -0.94 -0.82 -0.81 -0.81 3.08 3.16 3.19 3.20 3.21 3.23 3.25 3.32
0.4 of the way from Y_2 to Γ: -1.03 -0.98 -0.96 -0.96 -0.94 -0.82 -0.81 -0.81 3.09 3.14 3.19 3.20 3.21 3.22 3.25 3.32
0.6 of the way from Y_2 to Γ: -1.01 -0.98 -0.98 -0.96 -0.94 -0.82 -0.81 -0.81 3.09 3.12 3.20 3.20 3.21 3.23 3.25 3.31
0.8 of the way from Y_2 to Γ: -1.00 -0.99 -0.97 -0.97 -0.94 -0.82 -0.81 -0.81 3.08 3.12 3.20 3.20 3.20 3.23 3.25 3.31
0.2 of the way from Γ to M_2: -1.00 -0.99 -0.98 -0.95 -0.94 -0.85 -0.82 -0.81 3.09 3.13 3.18 3.20 3.23 3.23 3.25 3.31
0.4 of the way from Γ to M_2: -1.00 -0.99 -0.98 -0.95 -0.95 -0.91 -0.85 -0.83 3.11 3.15 3.17 3.20 3.23 3.24 3.27 3.33
0.6 of the way from Γ to M_2: -1.02 -0.99 -0.97 -0.97 -0.96 -0.93 -0.88 -0.86 3.13 3.17 3.19 3.21 3.21 3.27 3.31 3.33
0.8 of the way from Γ to M_2: -1.01 -0.98 -0.97 -0.96 -0.95 -0.93 -0.91 -0.89 3.15 3.17 3.19 3.20 3.26 3.29 3.31 3.35
0.2 of the way from M_2 to D: -0.98 -0.98 -0.97 -0.97 -0.94 -0.94 -0.91 -0.91 3.17 3.17 3.19 3.19 3.29 3.29 3.32 3.32
0.4 of the way from M_2 to D: -0.98 -0.98 -0.96 -0.96 -0.94 -0.94 -0.90 -0.90 3.18 3.18 3.20 3.20 3.28 3.28 3.32 3.32
0.6 of the way from M_2 to D: -0.98 -0.98 -0.97 -0.97 -0.94 -0.94 -0.90 -0.90 3.19 3.19 3.22 3.22 3.27 3.27 3.32 3.33
0.8 of the way from M_2 to D: -0.98 -0.97 -0.97 -0.97 -0.94 -0.94 -0.92 -0.92 3.21 3.21 3.23 3.23 3.26 3.26 3.33 3.33
0.2 of the way from D_2 to A: -0.98 -0.98 -0.96 -0.96 -0.95 -0.95 -0.92 -0.92 3.23 3.23 3.24 3.24 3.26 3.26 3.27 3.27
0.4 of the way from D_2 to A: -0.99 -0.99 -0.96 -0.96 -0.93 -0.93 -0.91 -0.91 3.22 3.22 3.23 3.23 3.25 3.25 3.27 3.27
0.6 of the way from D_2 to A: -1.01 -1.01 -0.95 -0.95 -0.92 -0.92 -0.91 -0.91 3.19 3.19 3.21 3.21 3.26 3.26 3.27 3.27
0.8 of the way from D_2 to A: -1.02 -1.02 -0.95 -0.95 -0.92 -0.92 -0.92 -0.92 3.17 3.17 3.19 3.19 3.26 3.26 3.29 3.29
0.2 of the way from A to Γ: -1.03 -1.01 -0.97 -0.95 -0.93 -0.92 -0.91 -0.89 3.15 3.17 3.18 3.20 3.22 3.28 3.29 3.31
0.4 of the way from A to Γ: -1.02 -1.00 -0.99 -0.97 -0.93 -0.93 -0.88 -0.86 3.13 3.17 3.17 3.18 3.21 3.27 3.29 3.32
0.6 of the way from A to Γ: -1.00 -1.00 -0.98 -0.94 -0.94 -0.92 -0.84 -0.83 3.10 3.14 3.17 3.19 3.23 3.25 3.26 3.33
0.8 of the way from A to Γ: -1.00 -1.00 -0.98 -0.95 -0.94 -0.85 -0.82 -0.81 3.08 3.13 3.18 3.19 3.23 3.23 3.25 3.31
0.2 of the way from L_2 to Γ: -0.99 -0.98 -0.98 -0.96 -0.95 -0.93 -0.91 -0.90 3.20 3.21 3.23 3.24 3.26 3.26 3.27 3.29
0.4 of the way from L_2 to Γ: -1.00 -0.98 -0.97 -0.95 -0.93 -0.91 -0.91 -0.88 3.17 3.19 3.21 3.21 3.23 3.25 3.29 3.30
0.6 of the way from L_2 to Γ: -1.01 -0.98 -0.98 -0.95 -0.92 -0.90 -0.88 -0.87 3.14 3.16 3.18 3.20 3.21 3.25 3.27 3.32
0.8 of the way from L_2 to Γ: -0.99 -0.99 -0.97 -0.95 -0.93 -0.87 -0.83 -0.83 3.09 3.14 3.18 3.20 3.21 3.23 3.25 3.31
0.2 of the way from Γ to V_2: -0.99 -0.99 -0.96 -0.96 -0.93 -0.84 -0.83 -0.82 3.09 3.13 3.19 3.19 3.21 3.22 3.25 3.30
0.4 of the way from Γ to V_2: -0.99 -0.99 -0.96 -0.93 -0.92 -0.90 -0.85 -0.84 3.11 3.15 3.17 3.18 3.22 3.22 3.27 3.31
0.6 of the way from Γ to V_2: -1.00 -0.99 -0.98 -0.95 -0.89 -0.87 -0.87 -0.85 3.13 3.14 3.16 3.20 3.23 3.23 3.28 3.31
0.8 of the way from Γ to V_2: -1.01 -1.00 -0.97 -0.95 -0.91 -0.90 -0.84 -0.82 3.11 3.12 3.20 3.22 3.24 3.24 3.28 3.30
The density of states per eV and atom, smeared by 0.1 eV, against the energy in eV from the valence top. An orbital's share counts only what lies in the atoms' spheres. Energies with no states are left out. Columns: total, Cl p, Cr d, Sn s, Sn p, up, down.
-6.8: 0.05 0.01 0.00 0.01 0.00 0.02 0.02
-6.6: 0.55 0.09 0.00 0.14 0.00 0.28 0.27
-6.4: 0.17 0.03 0.00 0.04 0.00 0.09 0.09
-5.0: 0.08 0.02 0.00 0.00 0.00 0.08 0.00
-4.8: 0.24 0.07 0.01 0.00 0.00 0.22 0.01
-4.6: 0.37 0.11 0.01 0.00 0.00 0.16 0.21
-4.4: 0.40 0.11 0.02 0.00 0.00 0.24 0.15
-4.2: 0.56 0.16 0.05 0.00 0.00 0.35 0.21
-4.0: 1.03 0.31 0.08 0.00 0.01 0.66 0.37
-3.8: 1.23 0.38 0.08 0.00 0.03 0.53 0.71
-3.6: 1.51 0.47 0.09 0.00 0.10 0.75 0.76
-3.4: 1.60 0.51 0.10 0.00 0.12 0.84 0.76
-3.2: 1.14 0.36 0.12 0.00 0.05 0.59 0.54
-3.0: 0.63 0.21 0.08 0.00 0.01 0.18 0.45
-2.8: 0.61 0.20 0.08 0.00 0.00 0.29 0.32
-2.6: 0.66 0.22 0.08 0.00 0.00 0.38 0.28
-2.4: 0.78 0.27 0.08 0.00 0.00 0.32 0.45
-2.2: 0.94 0.34 0.06 0.00 0.00 0.49 0.45
-2.0: 1.45 0.54 0.06 0.00 0.00 0.76 0.69
-1.8: 1.72 0.65 0.09 0.00 0.00 0.90 0.81
-1.6: 1.82 0.71 0.08 0.00 0.00 0.93 0.88
-1.4: 1.96 0.80 0.07 0.00 0.00 0.94 1.01
-1.2: 2.09 0.87 0.08 0.00 0.00 1.04 1.05
-1.0: 1.31 0.53 0.11 0.00 0.00 0.55 0.77
-0.8: 0.54 0.16 0.17 0.00 0.00 0.28 0.26
-0.6: 0.32 0.06 0.17 0.00 0.00 0.31 0.01
-0.4: 0.75 0.13 0.42 0.00 0.00 0.75 0.00
-0.2: 0.60 0.11 0.33 0.00 0.00 0.60 0.00
0.0: 0.27 0.06 0.14 0.00 0.00 0.27 0.00
0.2: 0.01 0.00 0.01 0.00 0.00 0.01 0.00
2.4: 0.02 0.00 0.01 0.00 0.00 0.02 0.00
2.6: 0.61 0.08 0.39 0.00 0.00 0.61 0.00
2.8: 0.82 0.12 0.52 0.00 0.00 0.82 0.00
3.0: 0.17 0.02 0.10 0.00 0.00 0.09 0.08
3.2: 0.64 0.07 0.32 0.04 0.00 0.08 0.56
3.4: 0.87 0.13 0.34 0.09 0.00 0.22 0.65
3.6: 0.73 0.07 0.44 0.03 0.00 0.09 0.65
3.8: 0.64 0.03 0.48 0.00 0.00 0.00 0.64
4.0: 0.56 0.04 0.40 0.00 0.00 0.00 0.56
4.2: 0.95 0.09 0.69 0.00 0.00 0.00 0.95
4.4: 0.15 0.01 0.11 0.00 0.00 0.00 0.15
6.2: 0.22 0.02 0.00 0.00 0.06 0.12 0.10
6.4: 0.78 0.08 0.00 0.00 0.21 0.39 0.39
6.6: 0.76 0.09 0.00 0.00 0.21 0.38 0.39
6.8: 0.46 0.06 0.00 0.00 0.13 0.23 0.23
7.0: 0.11 0.01 0.00 0.00 0.03 0.05 0.06
7.2: 0.04 0.00 0.00 0.00 0.00 0.02 0.01
7.4: 0.09 0.00 0.00 0.00 0.00 0.05 0.05
7.6: 0.11 0.00 0.00 0.00 0.00 0.06 0.05
7.8: 0.09 0.00 0.00 0.00 0.00 0.05 0.04
8.0: 0.23 0.01 0.00 0.00 0.00 0.16 0.07
8.2: 0.40 0.02 0.00 0.00 0.00 0.25 0.15
8.4: 0.53 0.03 0.00 0.00 0.01 0.31 0.22
8.6: 0.53 0.03 0.00 0.00 0.00 0.27 0.25
8.8: 0.57 0.03 0.00 0.00 0.00 0.32 0.25
9.0: 0.63 0.03 0.00 0.00 0.01 0.35 0.28
9.2: 0.70 0.03 0.01 0.00 0.01 0.37 0.33
9.4: 0.74 0.04 0.01 0.00 0.01 0.40 0.34
9.6: 0.79 0.04 0.01 0.00 0.01 0.38 0.42
9.8: 0.81 0.04 0.01 0.00 0.01 0.42 0.39
10.0: 0.89 0.04 0.01 0.00 0.01 0.44 0.45
10.2: 0.93 0.05 0.01 0.00 0.01 0.46 0.46
10.4: 0.96 0.05 0.02 0.00 0.01 0.47 0.50
10.6: 0.92 0.05 0.02 0.00 0.01 0.47 0.45
10.8: 0.92 0.05 0.02 0.00 0.01 0.45 0.47

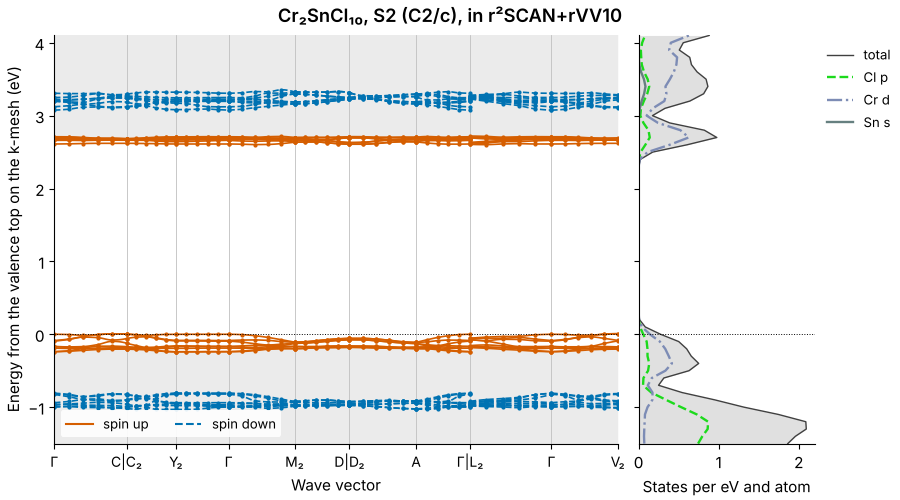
Bands and density of states of S2, in its cell of 52 atoms. The gap is 2.61 eV and direct. The valence top lies at Γ with most weight on Cr d, and the conduction bottom at Γ with most on Cr d. Dots are calculated levels and lines join them in order of energy; only 16 bands round the valence top were kept for each spin, and any others lie in the grey areas.

S3, an ordered state, has 52 atoms in the cell that was calculated.
Its relaxation, from the learned potential's structure, with the volume in Å³/atom, the pressure in GPa, the largest force in eV/Å and the energy in meV/atom above the last step's:
27.463 +0.84 0.318 +1.19
27.979 +0.61 0.311 +1.07
27.798 +0.04 0.012 +0.01
27.710 +0.10 0.007 0.00
Relaxed:
P1; a 10.254, b 11.903, c 13.223, α 76.7, β 67.2, γ 90.0
Cr 0.406 0.289 0.515
Cr 0.572 0.039 0.516
Cr 0.072 0.289 0.516
Cr 0.906 0.039 0.516
Cr 0.405 0.789 0.516
Cr 0.572 0.539 0.516
Cr 0.073 0.789 0.515
Cr 0.906 0.539 0.516
Sn 0.829 0.010 0.969
Sn 0.282 0.068 0.063
Sn 0.197 0.510 0.968
Sn 0.651 0.568 0.063
Cl 0.756 0.966 0.162
Cl 0.652 0.372 0.129
Cl 0.048 0.457 0.891
Cl 0.397 0.411 0.923
Cl 0.120 0.480 0.404
Cl 0.431 0.121 0.140
Cl 0.972 0.230 0.403
Cl 0.858 0.349 0.629
Cl 0.795 0.495 0.402
Cl 0.182 0.332 0.630
Cl 0.296 0.246 0.401
Cl 0.683 0.083 0.629
Cl 0.506 0.349 0.629
Cl 0.472 0.480 0.402
Cl 0.358 0.099 0.627
Cl 0.620 0.229 0.402
Cl 0.081 0.166 0.109
Cl 0.402 0.112 0.870
Cl 0.077 0.466 0.161
Cl 0.674 0.912 0.923
Cl 0.805 0.666 0.108
Cl 0.216 0.872 0.129
Cl 0.055 0.957 0.892
Cl 0.006 0.098 0.629
Cl 0.120 0.980 0.402
Cl 0.009 0.598 0.627
Cl 0.971 0.729 0.402
Cl 0.859 0.849 0.629
Cl 0.796 0.995 0.402
Cl 0.181 0.832 0.630
Cl 0.297 0.746 0.401
Cl 0.682 0.583 0.629
Cl 0.507 0.849 0.629
Cl 0.469 0.980 0.404
Cl 0.358 0.598 0.630
Cl 0.619 0.730 0.403
Cl 0.424 0.620 0.140
Cl 0.723 0.612 0.870
Cl 0.829 0.206 0.903
Cl 0.264 0.706 0.903
Cr has 6 Cl at 2.34–2.35 Å; Sn has 4 Cl at 2.29–2.31 Å.
By those neighbours, the Cr polyhedra share edges with one another and form sheets; no two Sn share an anion. All the bonds between cations and anions together form isolated groups and sheets.

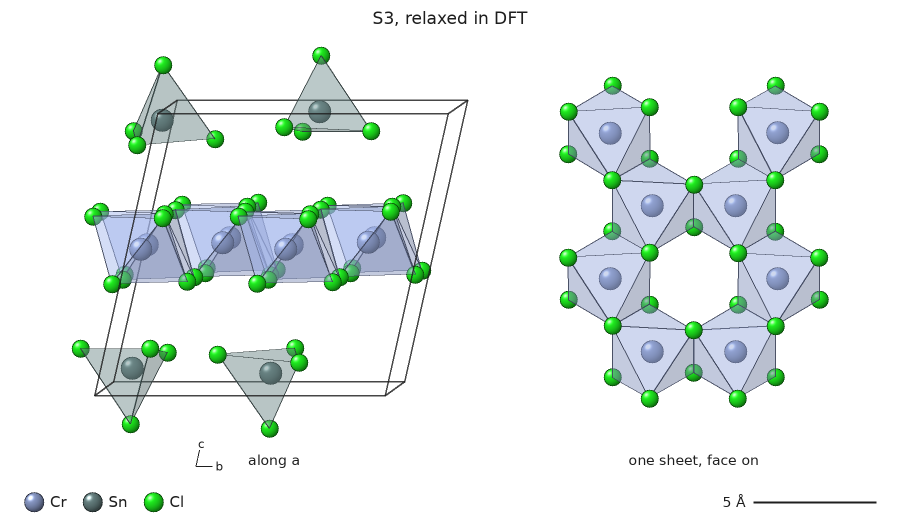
S3, relaxed in DFT, seen along a (left) and as one sheet, face on (right), with its conventional cell outlined. Polyhedra are drawn round Cr and Sn.

Volume 27.71 Å³/atom. Energy +3.6 meV/atom above DFT's lowest, where the learned potential had +0.3 above its own lowest of these.
On the final k-mesh, 3×2×2, the largest force is 0.009 eV/Å.
The gap is 2.62 eV, and the smallest direct one 2.62 eV.
The valence top lies at k = (0.000, 0.000, 0.000) in the calculated cell's axes in the up spin, and is 70% Cr d and 30% Cl p. Its inverse masses along x, y and z are 0.23, 0.48 and 0.01 per electron mass.
The conduction bottom lies at k = (0.333, 0.500, 0.000) in the calculated cell's axes in the up spin, and is 80% Cr d and 18% Cl p, 2-fold degenerate or nearly so. Its inverse masses along x, y and z, as a mean over those bands, are 0.27, 0.24 and 0.02 per electron mass.
The net moment's size is 24.00 μB for the 52 atoms, with Cr 2.71 in the atoms' spheres.
The relaxation and the bands in r²SCAN+rVV10 took 11535 s on 16 CPU cores (AMD EPYC).
The density of states per eV and atom, smeared by 0.1 eV, against the energy in eV from the valence top. An orbital's share counts only what lies in the atoms' spheres. Energies with no states are left out. Columns: total, Cl p, Cr d, Sn s, Sn p, up, down.
-6.8: 0.04 0.01 0.00 0.01 0.00 0.02 0.02
-6.6: 0.54 0.09 0.00 0.14 0.00 0.27 0.27
-6.4: 0.18 0.03 0.00 0.05 0.00 0.09 0.09
-5.0: 0.08 0.02 0.00 0.00 0.00 0.08 0.00
-4.8: 0.24 0.07 0.01 0.00 0.00 0.22 0.01
-4.6: 0.37 0.11 0.01 0.00 0.00 0.16 0.21
-4.4: 0.40 0.11 0.02 0.00 0.00 0.25 0.15
-4.2: 0.55 0.16 0.05 0.00 0.00 0.35 0.20
-4.0: 1.03 0.31 0.08 0.00 0.01 0.66 0.37
-3.8: 1.22 0.38 0.08 0.00 0.03 0.53 0.69
-3.6: 1.51 0.47 0.09 0.00 0.10 0.74 0.77
-3.4: 1.60 0.51 0.10 0.00 0.12 0.84 0.76
-3.2: 1.15 0.37 0.12 0.00 0.05 0.60 0.55
-3.0: 0.63 0.21 0.08 0.00 0.01 0.18 0.45
-2.8: 0.61 0.20 0.08 0.00 0.00 0.29 0.32
-2.6: 0.66 0.22 0.08 0.00 0.00 0.38 0.28
-2.4: 0.77 0.27 0.08 0.00 0.00 0.32 0.45
-2.2: 0.96 0.35 0.06 0.00 0.00 0.51 0.46
-2.0: 1.40 0.52 0.06 0.00 0.00 0.73 0.67
-1.8: 1.73 0.65 0.09 0.00 0.00 0.92 0.81
-1.6: 1.83 0.71 0.08 0.00 0.00 0.93 0.89
-1.4: 1.94 0.79 0.07 0.00 0.00 0.94 1.00
-1.2: 2.09 0.87 0.08 0.00 0.00 1.04 1.06
-1.0: 1.34 0.54 0.11 0.00 0.00 0.56 0.78
-0.8: 0.55 0.16 0.17 0.00 0.00 0.28 0.27
-0.6: 0.31 0.06 0.16 0.00 0.00 0.30 0.01
-0.4: 0.76 0.13 0.42 0.00 0.00 0.76 0.00
-0.2: 0.60 0.11 0.33 0.00 0.00 0.60 0.00
0.0: 0.28 0.06 0.14 0.00 0.00 0.28 0.00
0.2: 0.01 0.00 0.01 0.00 0.00 0.01 0.00
2.4: 0.02 0.00 0.01 0.00 0.00 0.02 0.00
2.6: 0.60 0.08 0.38 0.00 0.00 0.60 0.00
2.8: 0.83 0.12 0.53 0.00 0.00 0.83 0.00
3.0: 0.17 0.02 0.10 0.00 0.00 0.09 0.08
3.2: 0.63 0.06 0.32 0.04 0.00 0.07 0.56
3.4: 0.86 0.13 0.34 0.08 0.00 0.21 0.65
3.6: 0.74 0.07 0.44 0.03 0.00 0.09 0.65
3.8: 0.64 0.03 0.48 0.00 0.00 0.00 0.64
4.0: 0.56 0.04 0.40 0.00 0.00 0.00 0.56
4.2: 0.96 0.09 0.69 0.00 0.00 0.00 0.96
4.4: 0.15 0.01 0.11 0.00 0.00 0.00 0.15
6.2: 0.21 0.02 0.00 0.00 0.05 0.11 0.09
6.4: 0.78 0.08 0.00 0.00 0.20 0.39 0.39
6.6: 0.77 0.09 0.00 0.00 0.21 0.38 0.39
6.8: 0.46 0.06 0.00 0.00 0.13 0.23 0.23
7.0: 0.12 0.01 0.00 0.00 0.03 0.05 0.06
7.2: 0.04 0.00 0.00 0.00 0.00 0.02 0.01
7.4: 0.10 0.00 0.00 0.00 0.00 0.05 0.05
7.6: 0.11 0.00 0.00 0.00 0.00 0.06 0.05
7.8: 0.09 0.00 0.00 0.00 0.00 0.05 0.04
8.0: 0.22 0.01 0.00 0.00 0.00 0.16 0.07
8.2: 0.39 0.02 0.00 0.00 0.00 0.24 0.15
8.4: 0.53 0.03 0.00 0.00 0.01 0.28 0.25
8.6: 0.46 0.02 0.00 0.00 0.00 0.24 0.22

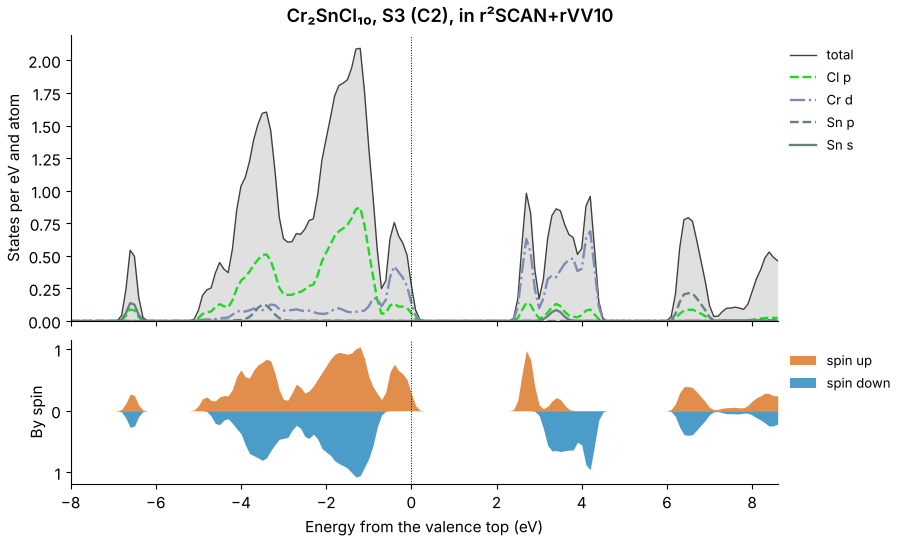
Density of states of S3, smeared by 0.1 eV. The gap on the k-mesh is 2.62 eV. The valence top has most weight on Cr d, and the conduction bottom on Cr d. No bands along a path were calculated for this cell of 52 atoms.

S326, an ordered state, has 13 atoms in the cell that was calculated.
Its relaxation, from the learned potential's structure, with the volume in Å³/atom, the pressure in GPa, the largest force in eV/Å and the energy in meV/atom above the last step's:
23.345 +1.09 0.354 +1.51
23.815 +0.67 0.346 +1.33
23.636 +0.12 0.017 0.00
Relaxed:
P-1; a 5.966, b 6.147, c 9.375, α 71.0, β 71.6, γ 79.7
Cr 2i 0.797 0.501 0.903
Sn 1g 0.000 0.500 0.500
Cl 2i 0.750 0.268 0.759
Cl 2i 0.969 0.265 0.332
Cl 2i 0.333 0.255 0.550
Cl 2i 0.449 0.732 0.871
Cl 2i 0.866 0.729 0.040
Cr has 6 Cl at 2.34–2.37 Å; Sn has 6 Cl at 2.34–2.52 Å.
By those neighbours, the Cr polyhedra share edges with one another and form chains; no two Sn share an anion. All the bonds between cations and anions together form sheets.

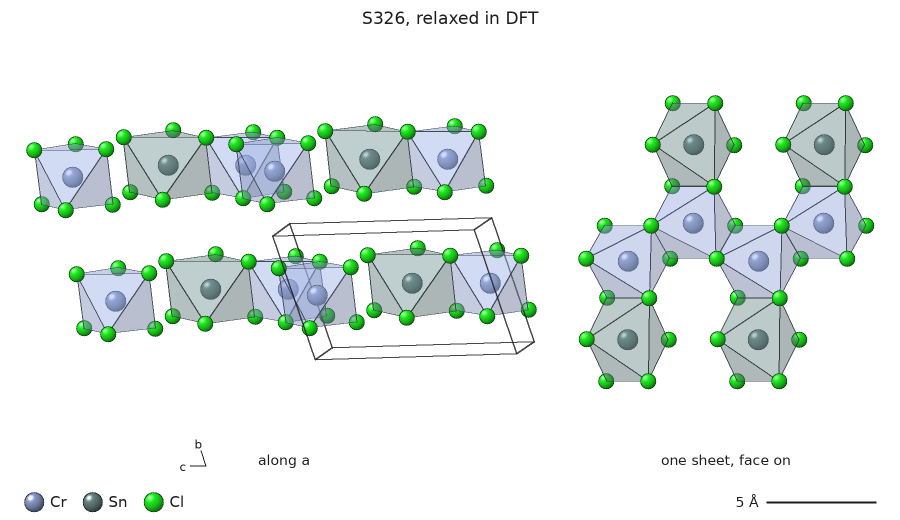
S326, relaxed in DFT, seen along a (left) and as one sheet, face on (right), with its conventional cell outlined. Polyhedra are drawn round Cr and Sn.

Volume 23.64 Å³/atom. Energy 0.0 meV/atom above DFT's lowest, where the learned potential had +12.7 above its own lowest of these.
On the final k-mesh, 4×4×3, the largest force is 0.014 eV/Å.
The gap is 2.49 eV, and the smallest direct one 2.54 eV.
The valence top lies at Y in the up spin, and is 58% Cr d and 42% Cl p. Its inverse masses along x, y and z are 0.09, 0.20 and 0.05 per electron mass.
The conduction bottom lies at 0.25 of the way from U to Γ in the up spin, and is 81% Cr d and 16% Cl p. Its inverse masses along x, y and z are 0.10, 0.11 and 0.30 per electron mass.
The net moment's size is 6.00 μB for the 13 atoms, with Cr 2.71 in the atoms' spheres.
The relaxation and the bands in r²SCAN+rVV10 took 1042 s on 16 CPU cores (AMD EPYC).
The bands nearest the valence top, in eV from it, for the up spin:
Γ: -0.73 -0.64 -0.45 -0.38 -0.35 -0.27 -0.21 -0.09 2.54 2.67 2.68 2.75 3.16 6.22 7.18 7.57
X: -0.73 -0.67 -0.44 -0.35 -0.34 -0.29 -0.22 -0.06 2.56 2.72 2.73 2.78 3.35 6.33 7.04 7.88
Y: -0.64 -0.57 -0.57 -0.38 -0.36 -0.19 -0.16 0.00 2.62 2.67 2.70 2.77 3.28 6.45 6.89 7.98
Z: -0.72 -0.71 -0.48 -0.47 -0.29 -0.26 -0.22 -0.09 2.59 2.62 2.64 2.73 3.23 6.31 7.09 8.12
R: -0.72 -0.54 -0.50 -0.42 -0.28 -0.21 -0.18 -0.09 2.58 2.62 2.71 2.71 3.15 6.52 6.88 8.05
T: -0.76 -0.61 -0.54 -0.39 -0.23 -0.22 -0.10 -0.04 2.53 2.69 2.74 2.77 3.27 6.49 6.99 7.89
U: -0.76 -0.71 -0.65 -0.37 -0.30 -0.20 -0.14 -0.10 2.50 2.72 2.73 2.78 3.30 6.28 7.13 7.95
V: -0.80 -0.51 -0.50 -0.35 -0.32 -0.16 -0.15 -0.13 2.50 2.66 2.69 2.79 3.12 6.61 6.93 7.99
0.25 of the way from Γ to X: -0.73 -0.65 -0.43 -0.38 -0.33 -0.28 -0.23 -0.08 2.53 2.67 2.71 2.76 3.19 6.24 7.17 7.70
0.5 of the way from Γ to X: -0.69 -0.67 -0.44 -0.37 -0.33 -0.27 -0.26 -0.07 2.52 2.68 2.75 2.77 3.27 6.27 7.12 7.93
0.75 of the way from Γ to X: -0.71 -0.67 -0.44 -0.35 -0.34 -0.28 -0.23 -0.06 2.54 2.70 2.75 2.77 3.33 6.31 7.07 7.89
0.25 of the way from Y to Γ: -0.64 -0.57 -0.54 -0.43 -0.31 -0.21 -0.19 -0.01 2.60 2.67 2.69 2.77 3.28 6.44 6.91 7.82
0.5 of the way from Y to Γ: -0.67 -0.55 -0.53 -0.43 -0.29 -0.24 -0.24 -0.03 2.57 2.68 2.69 2.75 3.25 6.38 7.01 7.69
0.75 of the way from Y to Γ: -0.68 -0.65 -0.49 -0.37 -0.32 -0.28 -0.23 -0.06 2.55 2.68 2.68 2.75 3.19 6.28 7.13 7.61
0.25 of the way from Γ to Z: -0.70 -0.66 -0.45 -0.41 -0.34 -0.27 -0.22 -0.08 2.55 2.66 2.69 2.74 3.17 6.24 7.16 7.65
0.5 of the way from Γ to Z: -0.70 -0.69 -0.48 -0.43 -0.30 -0.28 -0.21 -0.08 2.56 2.64 2.68 2.73 3.19 6.28 7.11 7.84
0.75 of the way from Γ to Z: -0.72 -0.70 -0.49 -0.46 -0.29 -0.27 -0.22 -0.09 2.58 2.63 2.66 2.73 3.22 6.30 7.09 8.04
0.25 of the way from R to Γ: -0.75 -0.53 -0.50 -0.46 -0.29 -0.21 -0.20 -0.09 2.57 2.60 2.71 2.72 3.17 6.50 6.92 7.98
0.5 of the way from R to Γ: -0.65 -0.60 -0.53 -0.46 -0.29 -0.26 -0.21 -0.08 2.51 2.63 2.71 2.76 3.20 6.41 7.03 7.87
0.75 of the way from R to Γ: -0.70 -0.62 -0.48 -0.38 -0.34 -0.29 -0.23 -0.08 2.52 2.65 2.69 2.77 3.18 6.29 7.14 7.70
0.25 of the way from Γ to T: -0.70 -0.64 -0.49 -0.39 -0.33 -0.26 -0.23 -0.06 2.53 2.67 2.70 2.75 3.19 6.29 7.16 7.60
0.5 of the way from Γ to T: -0.66 -0.63 -0.50 -0.41 -0.31 -0.23 -0.19 -0.04 2.52 2.68 2.71 2.76 3.25 6.40 7.08 7.66
0.75 of the way from Γ to T: -0.69 -0.61 -0.51 -0.41 -0.25 -0.22 -0.13 -0.04 2.52 2.69 2.73 2.77 3.27 6.47 7.01 7.73
0.25 of the way from U to Γ: -0.78 -0.69 -0.58 -0.37 -0.32 -0.23 -0.12 -0.11 2.49 2.70 2.74 2.79 3.29 6.30 7.13 7.93
0.5 of the way from U to Γ: -0.77 -0.67 -0.47 -0.40 -0.31 -0.27 -0.17 -0.09 2.49 2.66 2.76 2.77 3.25 6.30 7.12 8.00
0.75 of the way from U to Γ: -0.72 -0.67 -0.43 -0.40 -0.31 -0.28 -0.21 -0.09 2.52 2.66 2.71 2.76 3.19 6.25 7.15 7.74
0.25 of the way from Γ to V: -0.69 -0.64 -0.46 -0.38 -0.33 -0.31 -0.23 -0.08 2.54 2.66 2.69 2.75 3.18 6.29 7.11 7.75
0.5 of the way from Γ to V: -0.70 -0.56 -0.52 -0.45 -0.27 -0.26 -0.22 -0.09 2.57 2.65 2.67 2.73 3.19 6.42 7.00 7.92
0.75 of the way from Γ to V: -0.80 -0.53 -0.48 -0.41 -0.31 -0.20 -0.15 -0.12 2.54 2.64 2.69 2.75 3.15 6.55 6.96 7.92
The bands nearest the valence top, in eV from it, for the down spin:
Γ: -1.36 -0.95 -0.86 -0.76 -0.70 -0.55 -0.47 -0.28 2.90 3.36 3.42 3.48 3.63 3.74 3.84 3.98
X: -1.38 -1.19 -0.91 -0.90 -0.61 -0.57 -0.48 -0.42 3.02 3.34 3.36 3.48 3.56 3.74 3.97 4.05
Y: -1.20 -1.09 -0.99 -0.98 -0.85 -0.55 -0.39 -0.28 2.89 3.19 3.30 3.54 3.72 3.79 3.99 4.02
Z: -1.16 -1.11 -0.97 -0.81 -0.79 -0.67 -0.54 -0.30 2.79 3.34 3.45 3.61 3.71 3.72 3.85 3.95
R: -1.21 -1.19 -1.07 -1.00 -0.97 -0.51 -0.48 -0.36 2.77 3.21 3.30 3.49 3.69 3.73 3.93 3.98
T: -1.26 -1.04 -1.04 -0.96 -0.91 -0.61 -0.37 -0.29 2.86 3.25 3.27 3.57 3.75 3.79 3.88 4.02
U: -1.20 -1.06 -1.01 -1.01 -0.81 -0.50 -0.49 -0.44 2.82 3.33 3.46 3.62 3.73 3.77 3.80 3.88
V: -1.23 -1.18 -1.15 -1.01 -0.93 -0.51 -0.47 -0.37 2.76 3.25 3.26 3.52 3.71 3.72 3.86 3.97
0.25 of the way from Γ to X: -1.33 -0.99 -0.87 -0.85 -0.68 -0.56 -0.48 -0.30 2.93 3.35 3.41 3.48 3.61 3.74 3.87 4.00
0.5 of the way from Γ to X: -1.24 -1.21 -0.96 -0.86 -0.62 -0.57 -0.49 -0.34 2.97 3.35 3.39 3.48 3.58 3.74 3.91 4.02
0.75 of the way from Γ to X: -1.36 -1.20 -0.94 -0.88 -0.60 -0.58 -0.50 -0.39 3.01 3.34 3.37 3.48 3.57 3.74 3.95 4.03
0.25 of the way from Y to Γ: -1.20 -1.15 -0.99 -0.90 -0.85 -0.56 -0.40 -0.29 2.88 3.24 3.31 3.55 3.70 3.79 3.94 4.02
0.5 of the way from Y to Γ: -1.30 -1.16 -1.00 -0.83 -0.78 -0.56 -0.45 -0.28 2.88 3.33 3.33 3.56 3.65 3.77 3.86 4.01
0.75 of the way from Y to Γ: -1.26 -1.02 -0.96 -0.79 -0.70 -0.54 -0.49 -0.28 2.90 3.36 3.38 3.53 3.62 3.75 3.83 4.00
0.25 of the way from Γ to Z: -1.26 -0.97 -0.87 -0.78 -0.69 -0.55 -0.51 -0.28 2.89 3.35 3.46 3.48 3.63 3.74 3.84 3.98
0.5 of the way from Γ to Z: -1.19 -1.03 -0.90 -0.80 -0.70 -0.61 -0.55 -0.29 2.85 3.34 3.47 3.54 3.64 3.74 3.84 3.98
0.75 of the way from Γ to Z: -1.18 -1.08 -0.94 -0.80 -0.76 -0.66 -0.55 -0.30 2.81 3.34 3.46 3.60 3.67 3.74 3.85 3.96
0.25 of the way from R to Γ: -1.25 -1.22 -1.10 -0.96 -0.85 -0.54 -0.48 -0.38 2.78 3.23 3.30 3.49 3.68 3.75 3.89 4.00
0.5 of the way from R to Γ: -1.28 -1.23 -1.12 -0.89 -0.71 -0.55 -0.49 -0.39 2.83 3.29 3.32 3.52 3.64 3.75 3.85 3.98
0.75 of the way from R to Γ: -1.31 -1.06 -0.98 -0.81 -0.68 -0.55 -0.48 -0.34 2.89 3.35 3.37 3.51 3.62 3.74 3.85 3.97
0.25 of the way from Γ to T: -1.33 -1.01 -0.98 -0.81 -0.70 -0.53 -0.49 -0.28 2.91 3.35 3.39 3.52 3.64 3.75 3.84 3.98
0.5 of the way from Γ to T: -1.29 -1.23 -1.04 -0.86 -0.79 -0.55 -0.45 -0.28 2.89 3.30 3.35 3.56 3.67 3.78 3.85 3.98
0.75 of the way from Γ to T: -1.26 -1.08 -1.03 -0.93 -0.89 -0.58 -0.39 -0.29 2.87 3.27 3.30 3.57 3.72 3.80 3.88 4.00
0.25 of the way from U to Γ: -1.27 -1.07 -1.00 -0.96 -0.77 -0.52 -0.48 -0.43 2.84 3.33 3.46 3.62 3.65 3.75 3.82 3.93
0.5 of the way from U to Γ: -1.27 -1.11 -0.94 -0.88 -0.70 -0.54 -0.51 -0.37 2.89 3.34 3.47 3.53 3.61 3.75 3.86 3.95
0.75 of the way from U to Γ: -1.23 -1.02 -0.88 -0.82 -0.68 -0.54 -0.50 -0.30 2.91 3.35 3.45 3.48 3.62 3.74 3.85 3.98
0.25 of the way from Γ to V: -1.29 -1.05 -0.96 -0.84 -0.67 -0.56 -0.50 -0.32 2.88 3.34 3.39 3.51 3.61 3.74 3.85 4.00
0.5 of the way from Γ to V: -1.25 -1.23 -1.07 -0.98 -0.71 -0.56 -0.52 -0.37 2.81 3.29 3.35 3.52 3.61 3.76 3.89 4.00
0.75 of the way from Γ to V: -1.24 -1.16 -1.11 -1.00 -0.89 -0.51 -0.49 -0.39 2.77 3.26 3.29 3.52 3.65 3.78 3.88 3.99
The density of states per eV and atom, smeared by 0.1 eV, against the energy in eV from the valence top. An orbital's share counts only what lies in the atoms' spheres. Energies with no states are left out. Columns: total, Cl p, Cr d, Sn s, Sn p, up, down.
-6.8: 0.11 0.02 0.00 0.03 0.00 0.08 0.04
-6.6: 0.58 0.09 0.00 0.14 0.00 0.28 0.29
-6.4: 0.08 0.01 0.00 0.02 0.00 0.03 0.06
-5.0: 0.01 0.00 0.00 0.00 0.00 0.01 0.00
-4.8: 0.09 0.03 0.00 0.00 0.00 0.09 0.00
-4.6: 0.38 0.11 0.02 0.00 0.01 0.33 0.06
-4.4: 0.77 0.22 0.04 0.00 0.02 0.47 0.29
-4.2: 1.03 0.30 0.04 0.00 0.05 0.46 0.57
-4.0: 0.90 0.27 0.04 0.00 0.04 0.37 0.53
-3.8: 0.92 0.27 0.08 0.00 0.02 0.62 0.30
-3.6: 1.10 0.34 0.09 0.00 0.02 0.60 0.50
-3.4: 1.14 0.35 0.11 0.00 0.03 0.58 0.56
-3.2: 1.03 0.33 0.10 0.00 0.02 0.49 0.54
-3.0: 1.02 0.33 0.11 0.00 0.02 0.45 0.57
-2.8: 0.89 0.29 0.10 0.00 0.01 0.44 0.45
-2.6: 0.89 0.30 0.08 0.00 0.01 0.46 0.44
-2.4: 0.95 0.33 0.08 0.00 0.01 0.40 0.56
-2.2: 0.95 0.34 0.07 0.00 0.01 0.50 0.45
-2.0: 1.19 0.44 0.09 0.00 0.01 0.66 0.53
-1.8: 1.31 0.49 0.09 0.00 0.00 0.71 0.60
-1.6: 1.26 0.49 0.08 0.00 0.01 0.63 0.63
-1.4: 1.16 0.46 0.06 0.00 0.00 0.52 0.64
-1.2: 1.24 0.50 0.08 0.00 0.00 0.57 0.66
-1.0: 1.27 0.48 0.15 0.00 0.00 0.69 0.58
-0.8: 1.11 0.40 0.17 0.00 0.00 0.63 0.48
-0.6: 1.16 0.42 0.19 0.00 0.00 0.64 0.52
-0.4: 1.39 0.47 0.30 0.00 0.00 0.85 0.54
-0.2: 1.12 0.32 0.38 0.00 0.00 0.97 0.14
0.0: 0.32 0.09 0.12 0.00 0.00 0.32 0.00
0.2: 0.01 0.00 0.00 0.00 0.00 0.01 0.00
2.4: 0.13 0.02 0.09 0.00 0.00 0.13 0.00
2.6: 0.78 0.11 0.49 0.01 0.00 0.75 0.03
2.8: 0.87 0.14 0.46 0.04 0.00 0.62 0.25
3.0: 0.16 0.03 0.05 0.02 0.00 0.05 0.11
3.2: 0.54 0.08 0.20 0.06 0.00 0.25 0.28
3.4: 0.67 0.06 0.41 0.03 0.00 0.10 0.57
3.6: 0.62 0.03 0.46 0.00 0.00 0.00 0.62
3.8: 0.73 0.05 0.51 0.01 0.00 0.00 0.73
4.0: 0.97 0.09 0.66 0.01 0.00 0.00 0.97
4.2: 0.63 0.06 0.45 0.00 0.00 0.00 0.63
4.4: 0.04 0.00 0.03 0.00 0.00 0.00 0.04
6.2: 0.10 0.01 0.00 0.00 0.04 0.07 0.03
6.4: 0.45 0.05 0.00 0.00 0.16 0.23 0.22
6.6: 0.21 0.02 0.00 0.00 0.08 0.08 0.13
6.8: 0.09 0.01 0.00 0.00 0.03 0.06 0.03
7.0: 0.47 0.05 0.00 0.00 0.17 0.24 0.23
7.2: 0.21 0.02 0.00 0.00 0.08 0.08 0.13
7.4: 0.01 0.00 0.00 0.00 0.00 0.00 0.00
7.6: 0.03 0.00 0.00 0.00 0.00 0.03 0.00
7.8: 0.22 0.01 0.00 0.00 0.04 0.16 0.06
8.0: 0.47 0.03 0.00 0.00 0.09 0.23 0.24
8.2: 0.20 0.01 0.00 0.00 0.03 0.12 0.08
8.4: 0.26 0.02 0.00 0.00 0.01 0.20 0.05
8.6: 0.27 0.02 0.00 0.00 0.01 0.19 0.08
8.8: 0.37 0.02 0.00 0.00 0.01 0.20 0.16
9.0: 0.44 0.02 0.00 0.00 0.01 0.21 0.23
9.2: 0.67 0.03 0.01 0.00 0.01 0.38 0.29
9.4: 0.76 0.03 0.01 0.00 0.01 0.39 0.37

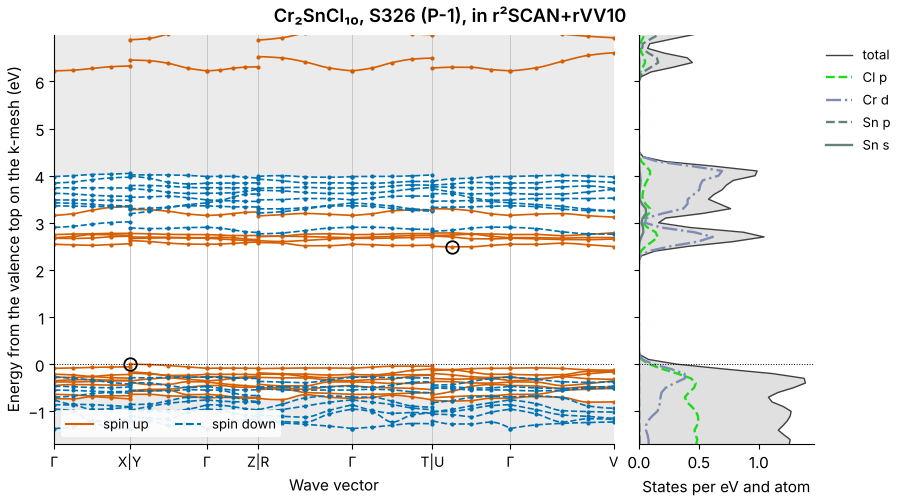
Bands and density of states of S326, in its cell of 13 atoms. The gap is 2.49 eV and indirect. The valence top lies at Y with most weight on Cr d, and the conduction bottom between U and Γ with most on Cr d. Dots are calculated levels and lines join them in order of energy; only 16 bands round the valence top were kept for each spin, and any others lie in the grey areas. Rings mark the band edges.

S327, an ordered state, has 13 atoms in the cell that was calculated.
Its relaxation, from the learned potential's structure, with the volume in Å³/atom, the pressure in GPa, the largest force in eV/Å and the energy in meV/atom above the last step's:
23.342 +1.10 0.354 +1.54
23.812 +0.70 0.345 +1.40
23.614 +0.12 0.016 0.00
Relaxed:
C2/m; a 5.954, b 17.785, c 5.798, α 90.0, β 90.3, γ 90.0
Cr 4g 0.000 0.702 0.000
Sn 2b 0.500 0.000 0.000
Cl 8j 0.838 0.607 0.232
Cl 4i 0.187 0.000 0.752
Cl 8j 0.676 0.707 0.770
Cr has 6 Cl at 2.34–2.36 Å; Sn has 6 Cl at 2.35–2.52 Å.
By those neighbours, the Cr polyhedra share edges with one another and form chains; no two Sn share an anion. All the bonds between cations and anions together form sheets.

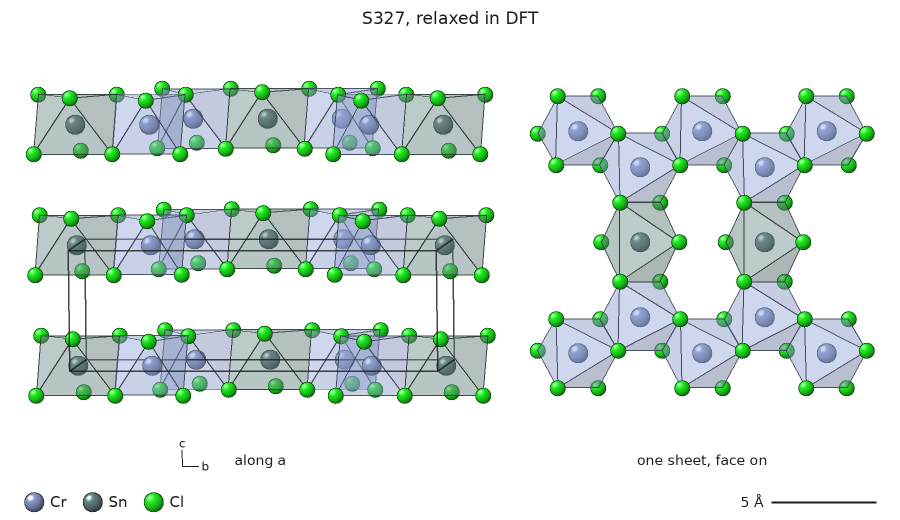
S327, relaxed in DFT, seen along a (left) and as one sheet, face on (right), with its conventional cell outlined. Polyhedra are drawn round Cr and Sn.

Volume 23.61 Å³/atom. Energy +0.2 meV/atom above DFT's lowest, where the learned potential had +12.8 above its own lowest of these.
On the final k-mesh, 4×4×3, the largest force is 0.013 eV/Å.
The gap is 2.50 eV, and the smallest direct one 2.54 eV.
The valence top lies at V_2 in the up spin, and is 61% Cr d and 38% Cl p. Its inverse masses along x, y and z are 0.15, 0.02 and 0.23 per electron mass.
The conduction bottom lies at k = (0.250, -0.250, 0.333) in the calculated cell's axes in the up spin, and is 76% Cr d, 17% Cl p and 4% Sn s. Its inverse masses along x, y and z are 0.33, 0.72 and 0.45 per electron mass.
The net moment's size is 6.00 μB for the 13 atoms, with Cr 2.71 in the atoms' spheres.
The relaxation and the bands in r²SCAN+rVV10 took 1201 s on 16 CPU cores (AMD EPYC).
The bands nearest the valence top, in eV from it, for the up spin:
Γ: -0.72 -0.64 -0.47 -0.39 -0.36 -0.24 -0.17 -0.02 2.55 2.61 2.70 2.79 2.99 6.28 7.11 7.57
Y: -0.74 -0.63 -0.45 -0.42 -0.34 -0.25 -0.14 -0.08 2.58 2.62 2.71 2.73 3.07 6.31 7.11 7.94
M: -0.82 -0.61 -0.59 -0.41 -0.31 -0.28 -0.11 -0.04 2.55 2.75 2.79 2.82 3.40 6.32 7.12 7.72
A: -0.68 -0.55 -0.50 -0.34 -0.33 -0.33 -0.13 -0.09 2.64 2.73 2.79 2.83 3.46 6.29 7.13 7.59
L_2: -0.81 -0.57 -0.56 -0.39 -0.24 -0.15 -0.14 -0.09 2.60 2.63 2.65 2.71 3.09 6.53 6.79 8.04
V_2: -0.61 -0.56 -0.53 -0.41 -0.31 -0.24 -0.09 0.00 2.60 2.72 2.79 2.82 3.36 6.53 7.09 7.79
0.25 of the way from Γ to Y: -0.69 -0.68 -0.45 -0.40 -0.37 -0.23 -0.18 -0.02 2.56 2.60 2.71 2.78 3.00 6.29 7.09 7.65
0.5 of the way from Γ to Y: -0.72 -0.66 -0.43 -0.41 -0.39 -0.20 -0.20 -0.04 2.58 2.59 2.71 2.75 3.03 6.31 7.08 7.86
0.75 of the way from Γ to Y: -0.73 -0.63 -0.45 -0.41 -0.36 -0.23 -0.16 -0.06 2.58 2.61 2.72 2.72 3.06 6.31 7.10 7.99
0.25 of the way from Y to M: -0.76 -0.65 -0.53 -0.36 -0.27 -0.26 -0.14 -0.09 2.58 2.62 2.70 2.75 3.12 6.30 7.14 7.99
0.5 of the way from Y to M: -0.78 -0.66 -0.59 -0.34 -0.29 -0.23 -0.10 -0.10 2.55 2.69 2.71 2.79 3.24 6.30 7.18 7.99
0.75 of the way from Y to M: -0.80 -0.63 -0.60 -0.38 -0.31 -0.25 -0.11 -0.06 2.54 2.73 2.77 2.82 3.35 6.31 7.15 7.81
0.25 of the way from M to A: -0.78 -0.59 -0.57 -0.41 -0.32 -0.29 -0.10 -0.05 2.56 2.75 2.80 2.82 3.41 6.33 7.12 7.69
0.5 of the way from M to A: -0.72 -0.55 -0.54 -0.41 -0.32 -0.32 -0.10 -0.07 2.60 2.73 2.80 2.82 3.43 6.32 7.12 7.64
0.75 of the way from M to A: -0.69 -0.54 -0.51 -0.38 -0.33 -0.32 -0.11 -0.09 2.63 2.73 2.80 2.82 3.45 6.31 7.13 7.60
0.25 of the way from A to Γ: -0.67 -0.54 -0.51 -0.34 -0.33 -0.30 -0.15 -0.08 2.62 2.74 2.79 2.80 3.39 6.29 7.14 7.70
0.5 of the way from A to Γ: -0.66 -0.58 -0.50 -0.36 -0.34 -0.24 -0.19 -0.05 2.58 2.72 2.76 2.76 3.23 6.28 7.16 7.95
0.75 of the way from A to Γ: -0.70 -0.65 -0.45 -0.41 -0.35 -0.23 -0.19 -0.03 2.56 2.64 2.72 2.79 3.06 6.28 7.14 7.71
0.25 of the way from L_2 to Γ: -0.83 -0.57 -0.48 -0.43 -0.24 -0.17 -0.16 -0.08 2.60 2.62 2.64 2.73 3.09 6.51 6.88 8.13
0.5 of the way from L_2 to Γ: -0.75 -0.66 -0.52 -0.40 -0.24 -0.20 -0.16 -0.05 2.61 2.62 2.65 2.75 3.09 6.43 7.06 8.26
0.75 of the way from L_2 to Γ: -0.75 -0.63 -0.54 -0.38 -0.34 -0.21 -0.17 -0.03 2.57 2.61 2.69 2.77 3.04 6.32 7.13 7.81
0.25 of the way from Γ to V_2: -0.71 -0.62 -0.46 -0.43 -0.34 -0.24 -0.17 -0.02 2.55 2.63 2.71 2.79 3.05 6.34 7.10 7.68
0.5 of the way from Γ to V_2: -0.63 -0.56 -0.49 -0.45 -0.33 -0.19 -0.17 -0.03 2.57 2.70 2.75 2.76 3.19 6.44 7.09 7.86
0.75 of the way from Γ to V_2: -0.58 -0.56 -0.52 -0.44 -0.31 -0.22 -0.12 -0.01 2.59 2.73 2.76 2.80 3.31 6.51 7.08 7.82
The bands nearest the valence top, in eV from it, for the down spin:
Γ: -1.45 -0.91 -0.83 -0.71 -0.61 -0.57 -0.49 -0.38 2.78 3.36 3.40 3.52 3.64 3.77 3.83 4.00
Y: -1.35 -1.17 -0.91 -0.84 -0.71 -0.56 -0.47 -0.41 2.67 3.34 3.48 3.63 3.69 3.73 3.83 3.96
M: -1.02 -1.01 -0.92 -0.91 -0.73 -0.58 -0.55 -0.46 2.91 3.36 3.46 3.63 3.76 3.82 3.88 3.90
A: -1.25 -1.08 -0.89 -0.87 -0.59 -0.53 -0.52 -0.41 3.08 3.37 3.41 3.48 3.59 3.75 4.02 4.08
L_2: -1.18 -1.13 -1.07 -1.00 -0.98 -0.60 -0.44 -0.41 2.69 3.27 3.31 3.51 3.71 3.76 3.86 3.99
V_2: -1.25 -1.04 -1.01 -0.93 -0.77 -0.51 -0.41 -0.39 2.94 3.22 3.27 3.57 3.76 3.81 3.99 4.07
0.25 of the way from Γ to Y: -1.40 -0.95 -0.84 -0.71 -0.62 -0.55 -0.53 -0.39 2.76 3.35 3.44 3.51 3.65 3.77 3.83 3.99
0.5 of the way from Γ to Y: -1.36 -1.05 -0.83 -0.71 -0.71 -0.56 -0.51 -0.40 2.72 3.35 3.50 3.51 3.67 3.76 3.83 3.97
0.75 of the way from Γ to Y: -1.35 -1.15 -0.84 -0.83 -0.71 -0.56 -0.48 -0.41 2.68 3.34 3.49 3.59 3.68 3.74 3.83 3.96
0.25 of the way from Y to M: -1.29 -1.19 -0.95 -0.85 -0.72 -0.57 -0.48 -0.41 2.70 3.35 3.48 3.65 3.67 3.75 3.81 3.98
0.5 of the way from Y to M: -1.22 -1.12 -1.00 -0.86 -0.74 -0.57 -0.51 -0.42 2.79 3.36 3.47 3.65 3.70 3.78 3.79 4.02
0.75 of the way from Y to M: -1.09 -1.05 -0.94 -0.88 -0.74 -0.57 -0.54 -0.45 2.87 3.36 3.46 3.64 3.76 3.80 3.81 3.98
0.25 of the way from M to A: -1.10 -1.00 -0.90 -0.90 -0.70 -0.57 -0.55 -0.45 2.93 3.36 3.46 3.62 3.71 3.76 3.92 3.96
0.5 of the way from M to A: -1.24 -0.95 -0.94 -0.88 -0.61 -0.57 -0.55 -0.43 2.98 3.36 3.47 3.58 3.61 3.76 3.97 4.02
0.75 of the way from M to A: -1.31 -1.02 -0.91 -0.87 -0.58 -0.55 -0.54 -0.41 3.05 3.36 3.47 3.48 3.60 3.76 4.02 4.03
0.25 of the way from A to Γ: -1.28 -1.20 -0.89 -0.82 -0.59 -0.55 -0.51 -0.40 3.04 3.37 3.41 3.48 3.60 3.76 4.00 4.09
0.5 of the way from A to Γ: -1.38 -1.17 -0.88 -0.81 -0.59 -0.57 -0.51 -0.40 2.94 3.37 3.41 3.50 3.61 3.76 3.94 4.06
0.75 of the way from A to Γ: -1.45 -0.87 -0.86 -0.83 -0.59 -0.58 -0.50 -0.40 2.83 3.36 3.40 3.51 3.63 3.77 3.87 4.02
0.25 of the way from L_2 to Γ: -1.19 -1.16 -1.11 -0.94 -0.90 -0.60 -0.42 -0.40 2.70 3.29 3.31 3.52 3.70 3.78 3.89 3.94
0.5 of the way from L_2 to Γ: -1.33 -1.20 -1.03 -0.88 -0.83 -0.60 -0.46 -0.37 2.74 3.32 3.35 3.54 3.65 3.79 3.87 3.99
0.75 of the way from L_2 to Γ: -1.43 -0.98 -0.91 -0.79 -0.70 -0.56 -0.51 -0.39 2.77 3.36 3.37 3.53 3.63 3.78 3.85 4.01
0.25 of the way from Γ to V_2: -1.41 -0.99 -0.93 -0.72 -0.66 -0.56 -0.50 -0.37 2.81 3.36 3.38 3.54 3.64 3.78 3.84 4.00
0.5 of the way from Γ to V_2: -1.32 -1.23 -1.02 -0.76 -0.74 -0.56 -0.46 -0.36 2.86 3.32 3.34 3.57 3.65 3.80 3.90 4.04
0.75 of the way from Γ to V_2: -1.23 -1.14 -1.02 -0.86 -0.76 -0.54 -0.42 -0.38 2.91 3.26 3.29 3.58 3.72 3.82 3.96 4.08
The density of states per eV and atom, smeared by 0.1 eV, against the energy in eV from the valence top. An orbital's share counts only what lies in the atoms' spheres. Energies with no states are left out. Columns: total, Cl p, Cr d, Sn s, Sn p, up, down.
-6.8: 0.12 0.02 0.00 0.03 0.00 0.08 0.04
-6.6: 0.56 0.09 0.00 0.13 0.00 0.28 0.29
-6.4: 0.09 0.01 0.00 0.02 0.00 0.03 0.06
-4.8: 0.09 0.02 0.00 0.00 0.00 0.09 0.00
-4.6: 0.37 0.10 0.02 0.00 0.01 0.32 0.05
-4.4: 0.74 0.21 0.04 0.00 0.02 0.46 0.28
-4.2: 1.02 0.30 0.04 0.00 0.05 0.47 0.56
-4.0: 0.89 0.27 0.03 0.00 0.04 0.35 0.55
-3.8: 0.87 0.26 0.07 0.00 0.02 0.58 0.29
-3.6: 1.10 0.33 0.10 0.00 0.03 0.67 0.42
-3.4: 1.24 0.39 0.11 0.00 0.03 0.58 0.66
-3.2: 1.03 0.33 0.10 0.00 0.02 0.47 0.56
-3.0: 0.97 0.31 0.10 0.00 0.02 0.45 0.52
-2.8: 0.97 0.32 0.11 0.00 0.01 0.50 0.47
-2.6: 0.87 0.30 0.08 0.00 0.01 0.41 0.46
-2.4: 0.94 0.33 0.08 0.00 0.01 0.43 0.51
-2.2: 0.93 0.33 0.07 0.00 0.01 0.47 0.45
-2.0: 1.17 0.43 0.09 0.00 0.01 0.63 0.53
-1.8: 1.31 0.49 0.09 0.00 0.00 0.73 0.58
-1.6: 1.32 0.51 0.08 0.00 0.01 0.65 0.66
-1.4: 1.16 0.46 0.06 0.00 0.00 0.49 0.66
-1.2: 1.06 0.42 0.07 0.00 0.00 0.52 0.55
-1.0: 1.33 0.50 0.16 0.00 0.00 0.74 0.59
-0.8: 1.15 0.42 0.17 0.00 0.00 0.64 0.51
-0.6: 1.27 0.47 0.18 0.00 0.00 0.65 0.62
-0.4: 1.43 0.50 0.28 0.00 0.00 0.83 0.60
-0.2: 1.00 0.27 0.38 0.00 0.00 0.93 0.07
0.0: 0.40 0.10 0.17 0.00 0.00 0.40 0.00
0.2: 0.01 0.00 0.01 0.00 0.00 0.01 0.00
2.4: 0.07 0.01 0.05 0.00 0.00 0.07 0.00
2.6: 0.78 0.11 0.47 0.01 0.00 0.72 0.06
2.8: 0.92 0.15 0.50 0.03 0.00 0.71 0.21
3.0: 0.22 0.04 0.06 0.03 0.00 0.11 0.11
3.2: 0.44 0.07 0.18 0.05 0.00 0.19 0.25
3.4: 0.68 0.06 0.40 0.03 0.00 0.11 0.57
3.6: 0.61 0.03 0.44 0.01 0.00 0.01 0.60
3.8: 0.73 0.05 0.52 0.01 0.00 0.00 0.73
4.0: 0.90 0.08 0.61 0.01 0.00 0.00 0.90
4.2: 0.74 0.07 0.53 0.00 0.00 0.00 0.74
4.4: 0.06 0.01 0.05 0.00 0.00 0.00 0.06
6.2: 0.09 0.01 0.00 0.00 0.03 0.06 0.03
6.4: 0.43 0.05 0.00 0.00 0.16 0.23 0.21
6.6: 0.24 0.03 0.00 0.00 0.09 0.10 0.14
6.8: 0.12 0.01 0.00 0.00 0.04 0.07 0.05
7.0: 0.37 0.04 0.00 0.00 0.13 0.20 0.17
7.2: 0.26 0.03 0.00 0.00 0.10 0.11 0.16
7.4: 0.03 0.00 0.00 0.00 0.01 0.02 0.01
7.6: 0.11 0.01 0.00 0.00 0.02 0.06 0.04
7.8: 0.20 0.01 0.00 0.00 0.04 0.12 0.08
8.0: 0.28 0.02 0.00 0.00 0.05 0.14 0.13
8.2: 0.16 0.01 0.00 0.00 0.02 0.09 0.07
8.4: 0.30 0.02 0.00 0.00 0.03 0.23 0.07
8.6: 0.36 0.02 0.00 0.00 0.02 0.27 0.09
8.8: 0.44 0.02 0.00 0.00 0.01 0.27 0.17
9.0: 0.57 0.03 0.01 0.00 0.01 0.26 0.31
9.2: 0.69 0.03 0.01 0.00 0.01 0.36 0.33
9.4: 0.67 0.03 0.01 0.00 0.01 0.34 0.33

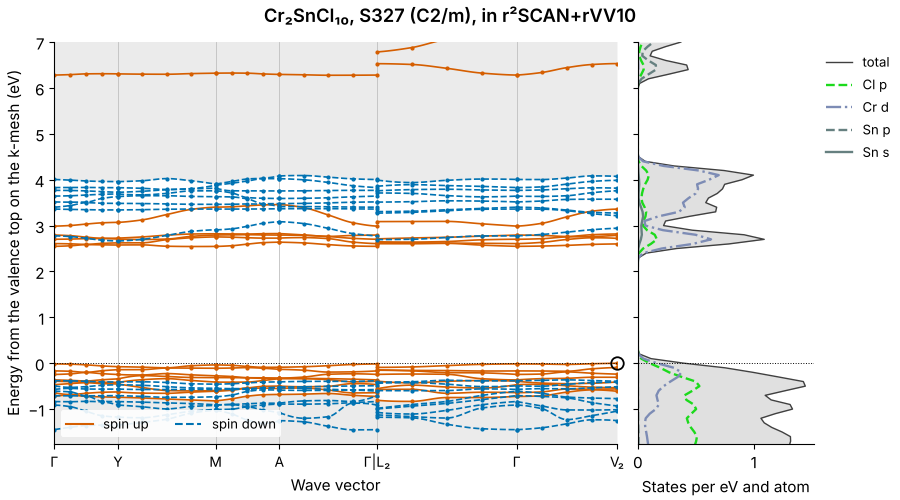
Bands and density of states of S327, in its cell of 13 atoms. The gap is 2.50 eV and indirect. The valence top lies at V₂ with most weight on Cr d, and the conduction bottom at k = (0.25, -0.25, 0.33) in the calculated cell's axes with most on Cr d. Dots are calculated levels and lines join them in order of energy; only 16 bands round the valence top were kept for each spin, and any others lie in the grey areas. A ring marks the valence top.

S353, an ordered state, has 13 atoms in the cell that was calculated.
Relaxed:
P1; a 5.944, b 5.995, c 12.256, α 92.5, β 94.7, γ 119.6
Cr 0.675 0.322 0.013
Cr 0.342 0.657 0.013
Sn 0.061 0.134 0.513
Cl 0.623 0.964 0.904
Cl 0.975 0.610 0.903
Cl 0.333 0.321 0.903
Cl 0.391 0.015 0.122
Cl 0.042 0.372 0.123
Cl 0.684 0.657 0.123
Cl 0.135 0.794 0.530
Cl 0.779 0.072 0.360
Cl 0.469 0.472 0.497
Cl 0.892 0.196 0.665
Cr has 6 Cl at 2.34–2.35 Å; Sn has 4 Cl at 2.29–2.30 Å.
By those neighbours, the Cr polyhedra share edges with one another and form sheets; no two Sn share an anion. All the bonds between cations and anions together form isolated groups and sheets.
Volume 28.98 Å³/atom. Energy +18.6 meV/atom above DFT's lowest, where the learned potential had +14.5 above its own lowest of these.
On the final k-mesh, 5×5×2, the largest force is 0.009 eV/Å.
The gap is 2.58 eV, and the smallest direct one 2.60 eV.
The valence top lies at Z in the up spin, and is 70% Cr d and 30% Cl p. Its inverse masses along x, y and z are 0.49, 0.27 and 0.10 per electron mass.
The conduction bottom lies at k = (-0.400, 0.200, 0.000) in the calculated cell's axes in the up spin, and is 80% Cr d and 18% Cl p. Its inverse masses along x, y and z are 0.32, 0.29 and 0.04 per electron mass.
The net moment's size is 6.00 μB for the 13 atoms, with Cr 2.72 in the atoms' spheres.
The relaxation and the bands in r²SCAN+rVV10 took 1820 s on 16 CPU cores (Intel(R) Xeon(R) Processor).

S4, an ordered state, has 26 atoms in the cell that was calculated.
Its relaxation, from the learned potential's structure, with the volume in Å³/atom, the pressure in GPa, the largest force in eV/Å and the energy in meV/atom above the last step's:
26.913 +0.85 0.318 +1.13
27.454 +0.57 0.308 +1.07
27.188 +0.09 0.006 0.00
Relaxed:
P1; a 5.925, b 10.276, c 11.699, α 95.4, β 94.6, γ 90.1
Cr 0.252 0.585 0.499
Cr 0.752 0.418 0.499
Cr 0.247 0.918 0.501
Cr 0.747 0.085 0.501
Sn 0.011 0.000 0.003
Sn 0.489 0.495 0.997
Cl 0.737 0.385 0.114
Cl 0.698 0.612 0.883
Cl 0.252 0.141 0.120
Cl 0.225 0.864 0.888
Cl 0.551 0.916 0.384
Cl 0.941 0.939 0.616
Cl 0.054 0.064 0.387
Cl 0.441 0.088 0.616
Cl 0.586 0.239 0.384
Cl 0.417 0.764 0.615
Cl 0.083 0.739 0.385
Cl 0.913 0.264 0.616
Cl 0.446 0.439 0.613
Cl 0.559 0.564 0.384
Cl 0.948 0.587 0.616
Cl 0.059 0.415 0.384
Cl 0.274 0.630 0.111
Cl 0.251 0.354 0.879
Cl 0.804 0.883 0.117
Cl 0.763 0.110 0.887
Cr has 6 Cl at 2.34–2.35 Å; Sn has 4 Cl at 2.30 Å.
By those neighbours, the Cr polyhedra share edges with one another and form sheets; no two Sn share an anion. All the bonds between cations and anions together form isolated groups and sheets.

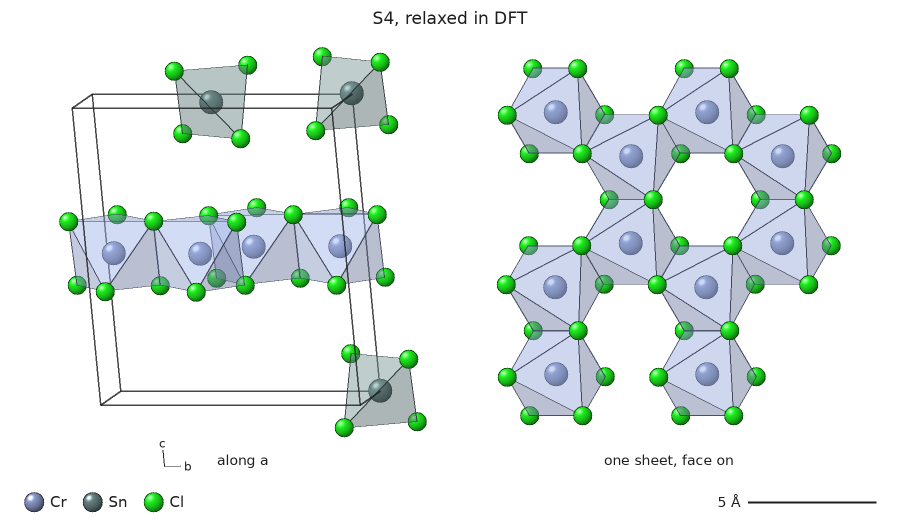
S4, relaxed in DFT, seen along a (left) and as one sheet, face on (right), with its conventional cell outlined. Polyhedra are drawn round Cr and Sn.

Volume 27.19 Å³/atom. Energy +2.8 meV/atom above DFT's lowest, where the learned potential had +0.3 above its own lowest of these.
On the final k-mesh, 4×3×2, the largest force is 0.012 eV/Å.
The gap is 2.61 eV, and the smallest direct one 2.65 eV.
The valence top lies at R_2 in the up spin, and is 70% Cr d and 30% Cl p. Its inverse masses along x, y and z are 0.30, 0.41 and 0.02 per electron mass.
The conduction bottom lies at k = (0.250, 0.000, 0.500) in the calculated cell's axes in the up spin, and is 80% Cr d and 18% Cl p. Its inverse masses along x, y and z are 0.15, 0.30 and 0.18 per electron mass.
The net moment's size is 12.00 μB for the 26 atoms, with Cr 2.71 in the atoms' spheres.
The relaxation and the bands in r²SCAN+rVV10 took 4178 s on 16 CPU cores (AMD EPYC).
The bands nearest the valence top, in eV from it, for the up spin:
Γ: -0.48 -0.46 -0.45 -0.36 -0.24 -0.23 -0.17 0.00 2.66 2.68 2.68 2.69 2.76 2.77 2.85 2.86
X: -0.49 -0.47 -0.36 -0.35 -0.18 -0.18 -0.09 -0.09 2.66 2.67 2.67 2.68 2.73 2.75 2.83 2.84
Y: -0.38 -0.36 -0.31 -0.31 -0.17 -0.17 -0.10 -0.09 2.65 2.65 2.68 2.70 2.77 2.77 2.82 2.82
Z: -0.48 -0.44 -0.41 -0.36 -0.24 -0.23 -0.18 0.00 2.66 2.68 2.68 2.69 2.75 2.77 2.85 2.86
R_2: -0.46 -0.43 -0.37 -0.36 -0.21 -0.18 0.01 0.01 2.66 2.67 2.69 2.69 2.72 2.76 2.77 2.77
T_2: -0.40 -0.38 -0.31 -0.31 -0.17 -0.17 -0.09 -0.08 2.63 2.65 2.67 2.70 2.76 2.77 2.82 2.82
U_2: -0.49 -0.47 -0.35 -0.35 -0.17 -0.17 -0.09 -0.09 2.66 2.66 2.67 2.67 2.72 2.75 2.83 2.83
V_2: -0.45 -0.43 -0.37 -0.36 -0.20 -0.18 0.00 0.01 2.67 2.67 2.68 2.68 2.73 2.76 2.77 2.78
0.5 of the way from Γ to X: -0.48 -0.46 -0.40 -0.35 -0.21 -0.19 -0.17 -0.02 2.66 2.67 2.68 2.68 2.74 2.79 2.80 2.86
0.5 of the way from Y to Γ: -0.38 -0.36 -0.33 -0.32 -0.20 -0.17 -0.12 -0.12 2.64 2.67 2.70 2.70 2.73 2.75 2.84 2.85
0.5 of the way from Γ to Z: -0.48 -0.45 -0.43 -0.36 -0.24 -0.23 -0.18 0.00 2.66 2.68 2.68 2.68 2.75 2.77 2.85 2.86
0.5 of the way from R_2 to Γ: -0.45 -0.39 -0.35 -0.31 -0.18 -0.17 -0.09 -0.08 2.64 2.65 2.67 2.69 2.74 2.76 2.82 2.83
0.5 of the way from Γ to T_2: -0.39 -0.36 -0.34 -0.32 -0.19 -0.16 -0.12 -0.11 2.62 2.67 2.70 2.70 2.74 2.75 2.84 2.85
0.5 of the way from U_2 to Γ: -0.48 -0.47 -0.39 -0.35 -0.21 -0.18 -0.17 -0.02 2.66 2.67 2.68 2.68 2.75 2.79 2.79 2.85
0.5 of the way from Γ to V_2: -0.43 -0.40 -0.36 -0.30 -0.19 -0.17 -0.10 -0.08 2.63 2.66 2.68 2.70 2.75 2.76 2.82 2.83
The bands nearest the valence top, in eV from it, for the down spin:
Γ: -1.11 -1.07 -1.06 -1.04 -0.95 -0.82 -0.81 -0.81 3.07 3.11 3.25 3.37 3.38 3.42 3.56 3.56
X: -1.23 -1.21 -1.10 -1.09 -0.92 -0.91 -0.91 -0.88 3.21 3.22 3.27 3.28 3.44 3.46 3.48 3.49
Y: -1.24 -1.20 -1.18 -1.16 -1.03 -0.98 -0.95 -0.94 3.17 3.20 3.21 3.21 3.30 3.34 3.43 3.51
Z: -1.18 -1.13 -1.07 -1.05 -1.02 -0.82 -0.81 -0.79 3.10 3.15 3.25 3.34 3.37 3.44 3.55 3.56
R_2: -1.26 -1.20 -1.16 -1.08 -1.04 -1.00 -0.83 -0.82 3.09 3.11 3.23 3.24 3.33 3.34 3.56 3.57
T_2: -1.21 -1.18 -1.15 -1.09 -1.01 -1.00 -0.99 -0.96 3.17 3.20 3.21 3.22 3.33 3.34 3.44 3.46
U_2: -1.18 -1.18 -1.15 -1.11 -0.95 -0.95 -0.91 -0.90 3.23 3.26 3.27 3.30 3.41 3.41 3.48 3.49
V_2: -1.25 -1.16 -1.14 -1.10 -1.07 -0.98 -0.85 -0.81 3.09 3.11 3.24 3.25 3.31 3.35 3.56 3.58
0.5 of the way from Γ to X: -1.15 -1.11 -1.09 -1.00 -0.98 -0.91 -0.86 -0.85 3.12 3.17 3.27 3.33 3.39 3.42 3.55 3.57
0.5 of the way from Y to Γ: -1.21 -1.19 -1.14 -1.09 -1.01 -0.97 -0.92 -0.90 3.15 3.16 3.20 3.30 3.38 3.41 3.43 3.52
0.5 of the way from Γ to Z: -1.13 -1.09 -1.06 -1.05 -1.02 -0.82 -0.81 -0.81 3.10 3.11 3.25 3.35 3.37 3.44 3.56 3.57
0.5 of the way from R_2 to Γ: -1.22 -1.19 -1.15 -1.11 -1.01 -0.97 -0.92 -0.91 3.17 3.21 3.22 3.26 3.37 3.44 3.46 3.48
0.5 of the way from Γ to T_2: -1.20 -1.17 -1.16 -1.12 -1.02 -0.97 -0.93 -0.92 3.14 3.19 3.20 3.30 3.39 3.41 3.42 3.51
0.5 of the way from U_2 to Γ: -1.16 -1.12 -1.10 -1.01 -0.98 -0.95 -0.86 -0.85 3.14 3.17 3.28 3.32 3.38 3.42 3.55 3.56
0.5 of the way from Γ to V_2: -1.23 -1.20 -1.15 -1.07 -1.00 -0.96 -0.92 -0.89 3.16 3.21 3.22 3.27 3.37 3.43 3.46 3.49
The density of states per eV and atom, smeared by 0.1 eV, against the energy in eV from the valence top. An orbital's share counts only what lies in the atoms' spheres. Energies with no states are left out. Columns: total, Cl p, Cr d, Sn s, Sn p, up, down.
-6.8: 0.09 0.01 0.00 0.02 0.00 0.05 0.05
-6.6: 0.61 0.10 0.00 0.15 0.00 0.30 0.30
-6.4: 0.08 0.01 0.00 0.02 0.00 0.04 0.04
-5.0: 0.09 0.02 0.00 0.00 0.00 0.09 0.00
-4.8: 0.24 0.07 0.01 0.00 0.00 0.22 0.02
-4.6: 0.37 0.11 0.01 0.00 0.00 0.16 0.21
-4.4: 0.40 0.11 0.02 0.00 0.00 0.25 0.15
-4.2: 0.56 0.16 0.05 0.00 0.00 0.36 0.20
-4.0: 1.07 0.32 0.08 0.00 0.01 0.68 0.39
-3.8: 1.31 0.41 0.08 0.00 0.05 0.57 0.74
-3.6: 1.57 0.49 0.09 0.00 0.11 0.77 0.80
-3.4: 1.54 0.49 0.10 0.00 0.11 0.82 0.71
-3.2: 1.06 0.34 0.12 0.00 0.04 0.53 0.53
-3.0: 0.60 0.20 0.08 0.00 0.01 0.18 0.42
-2.8: 0.61 0.20 0.08 0.00 0.00 0.30 0.31
-2.6: 0.68 0.23 0.08 0.00 0.00 0.38 0.30
-2.4: 0.84 0.30 0.08 0.00 0.00 0.37 0.47
-2.2: 1.22 0.45 0.06 0.00 0.00 0.64 0.58
-2.0: 1.43 0.54 0.06 0.00 0.00 0.72 0.70
-1.8: 1.49 0.56 0.09 0.00 0.00 0.79 0.70
-1.6: 1.67 0.65 0.08 0.00 0.00 0.87 0.80
-1.4: 2.22 0.90 0.07 0.00 0.00 1.10 1.11
-1.2: 1.97 0.82 0.07 0.00 0.00 0.95 1.02
-1.0: 1.18 0.47 0.11 0.00 0.00 0.48 0.70
-0.8: 0.55 0.16 0.17 0.00 0.00 0.29 0.27
-0.6: 0.31 0.06 0.16 0.00 0.00 0.30 0.01
-0.4: 0.76 0.13 0.42 0.00 0.00 0.76 0.00
-0.2: 0.60 0.11 0.33 0.00 0.00 0.60 0.00
0.0: 0.28 0.06 0.14 0.00 0.00 0.28 0.00
0.2: 0.01 0.00 0.01 0.00 0.00 0.01 0.00
2.4: 0.02 0.00 0.01 0.00 0.00 0.02 0.00
2.6: 0.60 0.08 0.38 0.00 0.00 0.60 0.00
2.8: 0.83 0.12 0.53 0.00 0.00 0.83 0.00
3.0: 0.19 0.03 0.10 0.01 0.00 0.09 0.10
3.2: 0.72 0.09 0.32 0.06 0.00 0.12 0.61
3.4: 0.87 0.13 0.34 0.09 0.00 0.24 0.63
3.6: 0.62 0.04 0.43 0.01 0.00 0.03 0.60
3.8: 0.64 0.03 0.48 0.00 0.00 0.00 0.64
4.0: 0.56 0.04 0.41 0.00 0.00 0.00 0.56
4.2: 0.95 0.09 0.68 0.00 0.00 0.00 0.95
4.4: 0.15 0.01 0.11 0.00 0.00 0.00 0.15
5.8: 0.03 0.00 0.00 0.00 0.01 0.02 0.02
6.0: 0.18 0.02 0.00 0.00 0.04 0.10 0.09
6.2: 0.53 0.06 0.00 0.00 0.13 0.27 0.26
6.4: 0.64 0.07 0.00 0.00 0.17 0.32 0.32
6.6: 0.56 0.06 0.00 0.00 0.15 0.28 0.29
6.8: 0.28 0.03 0.00 0.00 0.08 0.14 0.14
7.0: 0.09 0.01 0.00 0.00 0.03 0.04 0.04
7.2: 0.03 0.00 0.00 0.00 0.00 0.01 0.01
7.4: 0.04 0.00 0.00 0.00 0.00 0.02 0.02
7.6: 0.09 0.00 0.00 0.00 0.00 0.05 0.04
7.8: 0.16 0.01 0.00 0.00 0.00 0.09 0.08
8.0: 0.20 0.01 0.00 0.00 0.00 0.14 0.06
8.2: 0.28 0.01 0.00 0.00 0.00 0.20 0.08
8.4: 0.49 0.02 0.00 0.00 0.01 0.30 0.19
8.6: 0.53 0.02 0.00 0.00 0.01 0.26 0.27
8.8: 0.54 0.02 0.00 0.00 0.01 0.26 0.27

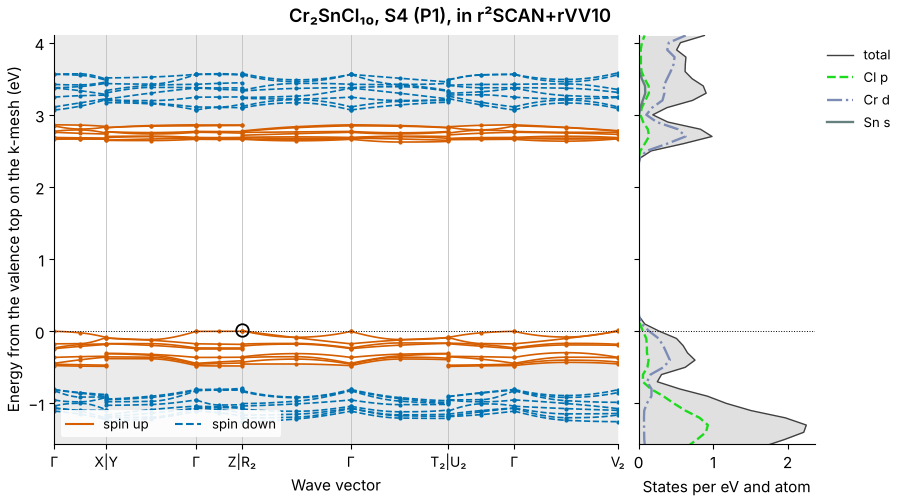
Bands and density of states of S4, in its cell of 26 atoms. The gap is 2.61 eV and indirect. The valence top lies at R₂ with most weight on Cr d, and the conduction bottom at k = (0.25, 0.00, 0.50) in the calculated cell's axes with most on Cr d. Dots are calculated levels and lines join them in order of energy; only 16 bands round the valence top were kept for each spin, and any others lie in the grey areas. A ring marks the valence top.

S5, an ordered state, has 52 atoms in the cell that was calculated.
Its relaxation, from the learned potential's structure, with the volume in Å³/atom, the pressure in GPa, the largest force in eV/Å and the energy in meV/atom above the last step's:
27.490 +0.86 0.317 +1.16
27.992 +0.61 0.310 +1.02
27.830 +0.07 0.012 0.00
Relaxed:
P21; a 11.845, b 10.284, c 11.880, α 90.0, β 90.4, γ 90.0
Cr 2a 0.502 0.750 0.374
Cr 2a 0.500 0.916 0.125
Cr 2a 0.502 0.749 0.874
Cr 2a 0.502 0.916 0.625
Sn 2a 0.953 0.938 0.458
Sn 2a 0.954 0.562 0.962
Cl 2a 0.113 0.465 0.362
Cl 2a 0.896 0.111 0.348
Cl 2a 0.389 0.583 0.800
Cl 2a 0.614 0.582 0.950
Cl 2a 0.388 0.906 0.286
Cl 2a 0.615 0.760 0.213
Cl 2a 0.613 0.907 0.964
Cl 2a 0.388 0.759 0.035
Cl 2a 0.854 0.425 0.538
Cl 2a 0.115 0.245 0.615
Cl 2a 0.146 0.580 0.981
Cl 2a 0.385 0.408 0.536
Cl 2a 0.888 0.752 0.883
Cl 2a 0.911 0.387 0.849
Cl 2a 0.388 0.585 0.299
Cl 2a 0.613 0.582 0.448
Cl 2a 0.388 0.905 0.785
Cl 2a 0.616 0.760 0.714
Cl 2a 0.390 0.758 0.536
Cl 2a 0.874 0.532 0.136
Cr has 6 Cl at 2.34–2.35 Å; Sn has 4 Cl at 2.29–2.31 Å.
By those neighbours, the Cr polyhedra share edges with one another and form sheets; no two Sn share an anion. All the bonds between cations and anions together form isolated groups and sheets.

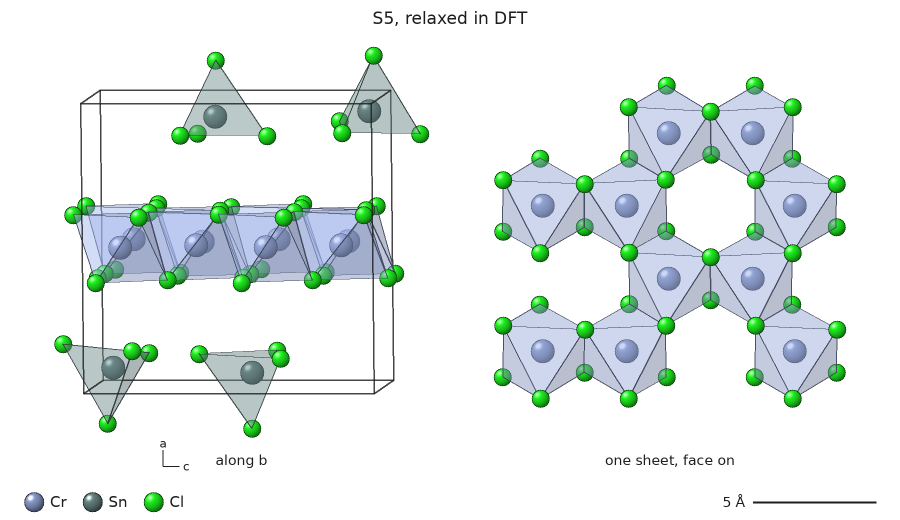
S5, relaxed in DFT, seen along b (left) and as one sheet, face on (right), with its conventional cell outlined. Polyhedra are drawn round Cr and Sn.

Volume 27.83 Å³/atom. Energy +3.7 meV/atom above DFT's lowest, where the learned potential had +0.4 above its own lowest of these.
On the final k-mesh, 3×2×2, the largest force is 0.019 eV/Å.
The gap is 2.61 eV, and the smallest direct one 2.63 eV.
The valence top lies at k = (0.000, 0.000, 0.000) in the calculated cell's axes in the up spin, and is 70% Cr d and 30% Cl p. Its inverse masses along x, y and z are 0.05, 0.24 and 0.47 per electron mass.
The conduction bottom lies at k = (0.333, 0.500, 0.500) in the calculated cell's axes in the up spin, and is 80% Cr d and 18% Cl p. Its inverse masses along x, y and z are 0.02, 0.33 and -0.41 per electron mass.
The net moment's size is 24.00 μB for the 52 atoms, with Cr 2.71 in the atoms' spheres.
The relaxation and the bands in r²SCAN+rVV10 took 14157 s on 16 CPU cores (Intel(R) Xeon(R) Processor).
The density of states per eV and atom, smeared by 0.1 eV, against the energy in eV from the valence top. An orbital's share counts only what lies in the atoms' spheres. Energies with no states are left out. Columns: total, Cl p, Cr d, Sn s, Sn p, up, down.
-6.8: 0.04 0.01 0.00 0.01 0.00 0.02 0.02
-6.6: 0.54 0.09 0.00 0.14 0.00 0.27 0.27
-6.4: 0.18 0.03 0.00 0.05 0.00 0.09 0.09
-5.0: 0.08 0.02 0.00 0.00 0.00 0.08 0.00
-4.8: 0.24 0.07 0.01 0.00 0.00 0.23 0.01
-4.6: 0.37 0.11 0.01 0.00 0.00 0.16 0.21
-4.4: 0.40 0.11 0.02 0.00 0.00 0.25 0.15
-4.2: 0.55 0.16 0.05 0.00 0.00 0.35 0.20
-4.0: 1.02 0.31 0.08 0.00 0.01 0.66 0.36
-3.8: 1.24 0.38 0.08 0.00 0.03 0.54 0.70
-3.6: 1.52 0.47 0.09 0.00 0.10 0.74 0.78
-3.4: 1.58 0.50 0.10 0.00 0.12 0.85 0.73
-3.2: 1.17 0.37 0.12 0.00 0.05 0.59 0.58
-3.0: 0.62 0.20 0.08 0.00 0.01 0.18 0.44
-2.8: 0.60 0.20 0.08 0.00 0.00 0.29 0.31
-2.6: 0.66 0.22 0.08 0.00 0.00 0.38 0.28
-2.4: 0.77 0.27 0.08 0.00 0.00 0.32 0.45
-2.2: 0.94 0.34 0.06 0.00 0.00 0.50 0.45
-2.0: 1.45 0.54 0.06 0.00 0.00 0.75 0.70
-1.8: 1.75 0.66 0.09 0.00 0.00 0.92 0.82
-1.6: 1.84 0.72 0.09 0.00 0.00 0.94 0.90
-1.4: 1.93 0.78 0.07 0.00 0.00 0.94 0.99
-1.2: 2.10 0.87 0.08 0.00 0.00 1.03 1.07
-1.0: 1.32 0.53 0.12 0.00 0.00 0.55 0.77
-0.8: 0.53 0.15 0.17 0.00 0.00 0.27 0.25
-0.6: 0.32 0.06 0.17 0.00 0.00 0.32 0.01
-0.4: 0.76 0.13 0.42 0.00 0.00 0.76 0.00
-0.2: 0.60 0.11 0.33 0.00 0.00 0.60 0.00
0.0: 0.26 0.06 0.13 0.00 0.00 0.26 0.00
0.2: 0.01 0.00 0.01 0.00 0.00 0.01 0.00
2.4: 0.02 0.00 0.02 0.00 0.00 0.02 0.00
2.6: 0.64 0.09 0.41 0.00 0.00 0.64 0.00
2.8: 0.80 0.12 0.51 0.00 0.00 0.80 0.00
3.0: 0.17 0.02 0.10 0.00 0.00 0.08 0.08
3.2: 0.64 0.06 0.33 0.04 0.00 0.07 0.57
3.4: 0.85 0.13 0.34 0.08 0.00 0.21 0.64
3.6: 0.75 0.07 0.44 0.03 0.00 0.09 0.66
3.8: 0.64 0.03 0.48 0.00 0.00 0.00 0.63
4.0: 0.57 0.05 0.41 0.00 0.00 0.00 0.57
4.2: 0.95 0.09 0.68 0.00 0.00 0.00 0.95
4.4: 0.13 0.01 0.10 0.00 0.00 0.00 0.13
6.2: 0.21 0.02 0.00 0.00 0.06 0.12 0.10
6.4: 0.77 0.08 0.00 0.00 0.20 0.39 0.38
6.6: 0.76 0.09 0.00 0.00 0.21 0.38 0.38
6.8: 0.47 0.06 0.00 0.00 0.13 0.23 0.24
7.0: 0.12 0.01 0.00 0.00 0.03 0.05 0.06
7.2: 0.05 0.00 0.00 0.00 0.00 0.03 0.02
7.4: 0.09 0.00 0.00 0.00 0.00 0.05 0.04
7.6: 0.11 0.00 0.00 0.00 0.00 0.06 0.05
7.8: 0.10 0.00 0.00 0.00 0.00 0.06 0.05
8.0: 0.22 0.01 0.00 0.00 0.00 0.15 0.07
8.2: 0.37 0.02 0.00 0.00 0.00 0.24 0.13
8.4: 0.54 0.03 0.00 0.00 0.01 0.30 0.24
8.6: 0.47 0.02 0.00 0.00 0.00 0.23 0.24

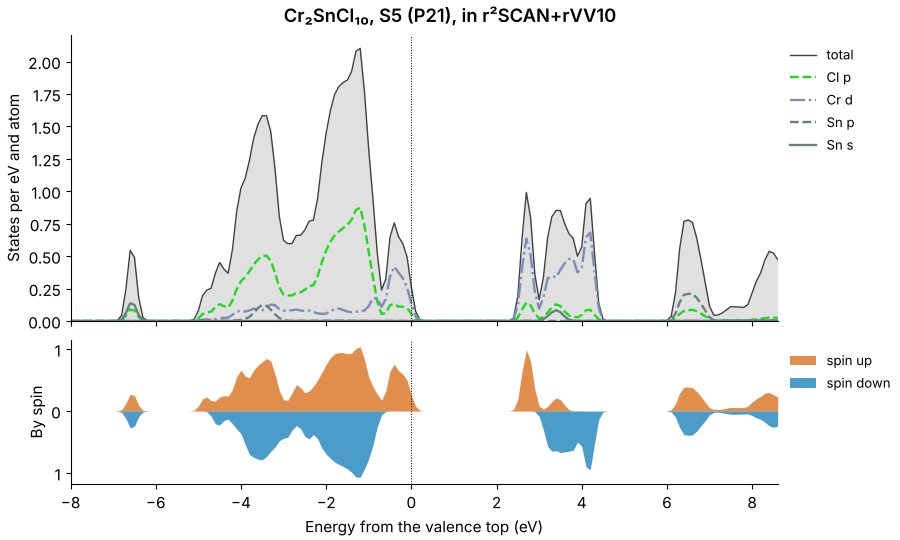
Density of states of S5, smeared by 0.1 eV. The gap on the k-mesh is 2.61 eV. The valence top has most weight on Cr d, and the conduction bottom on Cr d. No bands along a path were calculated for this cell of 52 atoms.

S6, an ordered state, has 52 atoms in the cell that was calculated.
Its relaxation, from the learned potential's structure, with the volume in Å³/atom, the pressure in GPa, the largest force in eV/Å and the energy in meV/atom above the last step's:
26.952 +0.86 0.319 +1.13
27.439 +0.61 0.309 +1.07
27.212 +0.08 0.006 0.00
Relaxed:
P1; a 5.924, b 10.294, c 23.230, α 90.1, β 92.7, γ 90.0
Cr 0.515 0.749 0.004
Cr 0.015 0.916 0.003
Cr 0.014 0.249 0.004
Cr 0.514 0.416 0.005
Cr 0.259 0.254 0.505
Cr 0.759 0.421 0.506
Cr 0.754 0.754 0.504
Cr 0.254 0.920 0.504
Sn 0.854 0.523 0.254
Sn 0.919 0.023 0.254
Sn 0.129 0.085 0.754
Sn 0.627 0.588 0.754
Cl 0.349 0.906 0.061
Cl 0.850 0.759 0.060
Cl 0.380 0.584 0.062
Cl 0.420 0.763 0.446
Cl 0.919 0.911 0.446
Cl 0.391 0.088 0.446
Cl 0.637 0.668 0.304
Cl 0.135 0.167 0.205
Cl 0.072 0.623 0.188
Cl 0.702 0.124 0.320
Cl 0.849 0.406 0.062
Cl 0.348 0.260 0.063
Cl 0.876 0.082 0.061
Cl 0.924 0.263 0.448
Cl 0.426 0.410 0.447
Cl 0.895 0.587 0.447
Cl 0.165 0.882 0.302
Cl 0.096 0.419 0.319
Cl 0.677 0.919 0.190
Cl 0.608 0.382 0.207
Cl 0.094 0.411 0.563
Cl 0.594 0.264 0.563
Cl 0.119 0.087 0.562
Cl 0.678 0.259 0.947
Cl 0.179 0.407 0.947
Cl 0.652 0.582 0.947
Cl 0.894 0.960 0.695
Cl 0.848 0.461 0.698
Cl 0.405 0.463 0.811
Cl 0.618 0.588 0.562
Cl 0.588 0.911 0.562
Cl 0.088 0.764 0.562
Cl 0.350 0.211 0.698
Cl 0.182 0.759 0.946
Cl 0.681 0.906 0.945
Cl 0.153 0.084 0.947
Cl 0.394 0.713 0.695
Cl 0.908 0.210 0.811
Cl 0.861 0.714 0.813
Cl 0.362 0.958 0.813
Cr has 6 Cl at 2.33–2.35 Å; Sn has 4 Cl at 2.30 Å.
By those neighbours, the Cr polyhedra share edges with one another and form sheets; no two Sn share an anion. All the bonds between cations and anions together form isolated groups and sheets.

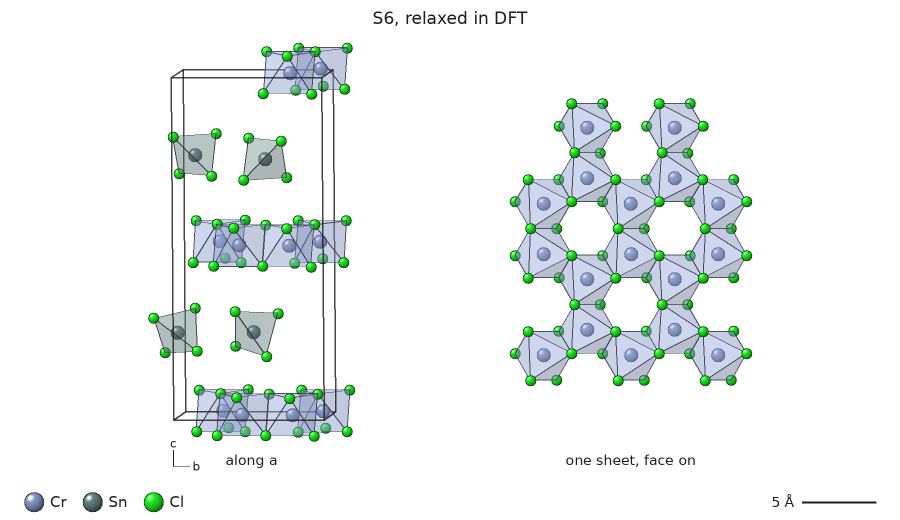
S6, relaxed in DFT, seen along a (left) and as one sheet, face on (right), with its conventional cell outlined. Polyhedra are drawn round Cr and Sn.

Volume 27.21 Å³/atom. Energy +3.5 meV/atom above DFT's lowest, where the learned potential had +0.8 above its own lowest of these.
On the final k-mesh, 4×3×1, the largest force is 0.016 eV/Å.
The gap is 2.60 eV, and the smallest direct one 2.64 eV.
The valence top lies at k = (0.000, 0.000, 0.000) in the calculated cell's axes in the up spin, and is 70% Cr d and 30% Cl p, 2-fold degenerate or nearly so. Its inverse masses along x, y and z, as a mean over those bands, are 0.46, 0.25 and 0.00 per electron mass.
The conduction bottom lies at k = (-0.250, 0.333, 0.000) in the calculated cell's axes in the up spin, and is 80% Cr d and 18% Cl p. Its inverse masses along x, y and z are 0.20, 0.18 and 0.06 per electron mass.
The net moment's size is 24.00 μB for the 52 atoms, with Cr 2.71 in the atoms' spheres.
The relaxation and the bands in r²SCAN+rVV10 took 15459 s on 16 CPU cores (AMD EPYC).
The density of states per eV and atom, smeared by 0.1 eV, against the energy in eV from the valence top. An orbital's share counts only what lies in the atoms' spheres. Energies with no states are left out. Columns: total, Cl p, Cr d, Sn s, Sn p, up, down.
-6.8: 0.10 0.02 0.00 0.02 0.00 0.05 0.05
-6.6: 0.58 0.10 0.00 0.15 0.00 0.29 0.29
-6.4: 0.09 0.02 0.00 0.02 0.00 0.05 0.05
-5.0: 0.10 0.03 0.01 0.00 0.00 0.10 0.00
-4.8: 0.24 0.07 0.01 0.00 0.00 0.22 0.02
-4.6: 0.38 0.11 0.02 0.00 0.00 0.16 0.22
-4.4: 0.39 0.11 0.02 0.00 0.00 0.25 0.14
-4.2: 0.60 0.17 0.05 0.00 0.00 0.38 0.22
-4.0: 1.09 0.33 0.08 0.00 0.01 0.68 0.42
-3.8: 1.30 0.40 0.08 0.00 0.05 0.57 0.73
-3.6: 1.46 0.46 0.09 0.00 0.10 0.71 0.74
-3.4: 1.61 0.51 0.11 0.00 0.12 0.88 0.73
-3.2: 1.08 0.35 0.12 0.00 0.04 0.52 0.57
-3.0: 0.59 0.19 0.08 0.00 0.00 0.17 0.42
-2.8: 0.62 0.20 0.09 0.00 0.00 0.33 0.29
-2.6: 0.67 0.23 0.08 0.00 0.00 0.35 0.32
-2.4: 0.83 0.29 0.08 0.00 0.00 0.37 0.45
-2.2: 1.19 0.44 0.06 0.00 0.00 0.62 0.57
-2.0: 1.45 0.55 0.06 0.00 0.00 0.74 0.71
-1.8: 1.51 0.57 0.09 0.00 0.00 0.81 0.70
-1.6: 1.70 0.66 0.08 0.00 0.00 0.88 0.82
-1.4: 2.04 0.83 0.07 0.00 0.00 1.00 1.04
-1.2: 2.08 0.87 0.07 0.00 0.00 1.01 1.07
-1.0: 1.24 0.50 0.12 0.00 0.00 0.51 0.73
-0.8: 0.50 0.15 0.17 0.00 0.00 0.27 0.23
-0.6: 0.35 0.07 0.18 0.00 0.00 0.34 0.01
-0.4: 0.75 0.13 0.42 0.00 0.00 0.75 0.00
-0.2: 0.59 0.11 0.32 0.00 0.00 0.59 0.00
0.0: 0.25 0.05 0.13 0.00 0.00 0.25 0.00
0.2: 0.01 0.00 0.00 0.00 0.00 0.01 0.00
2.4: 0.03 0.00 0.02 0.00 0.00 0.03 0.00
2.6: 0.68 0.10 0.43 0.00 0.00 0.68 0.00
2.8: 0.77 0.12 0.48 0.00 0.00 0.76 0.00
3.0: 0.20 0.03 0.10 0.01 0.00 0.08 0.12
3.2: 0.73 0.09 0.33 0.05 0.00 0.12 0.61
3.4: 0.84 0.12 0.35 0.08 0.00 0.21 0.63
3.6: 0.66 0.05 0.44 0.02 0.00 0.05 0.61
3.8: 0.63 0.03 0.47 0.00 0.00 0.00 0.63
4.0: 0.59 0.05 0.43 0.00 0.00 0.00 0.59
4.2: 0.92 0.09 0.67 0.00 0.00 0.00 0.92
4.4: 0.12 0.01 0.09 0.00 0.00 0.00 0.12
5.8: 0.03 0.00 0.00 0.00 0.01 0.02 0.01
6.0: 0.19 0.02 0.00 0.00 0.05 0.10 0.09
6.2: 0.53 0.06 0.00 0.00 0.13 0.27 0.26
6.4: 0.61 0.07 0.00 0.00 0.16 0.30 0.31
6.6: 0.49 0.05 0.00 0.00 0.13 0.24 0.25
6.8: 0.32 0.04 0.00 0.00 0.09 0.16 0.16
7.0: 0.13 0.02 0.00 0.00 0.04 0.07 0.07
7.2: 0.03 0.00 0.00 0.00 0.00 0.02 0.02
7.4: 0.06 0.00 0.00 0.00 0.00 0.03 0.03
7.6: 0.11 0.00 0.00 0.00 0.00 0.06 0.05
7.8: 0.15 0.01 0.00 0.00 0.00 0.08 0.07
8.0: 0.22 0.01 0.00 0.00 0.00 0.15 0.07
8.2: 0.29 0.01 0.00 0.00 0.00 0.19 0.11
8.4: 0.44 0.02 0.00 0.00 0.01 0.28 0.16
8.6: 0.51 0.02 0.00 0.00 0.01 0.25 0.26

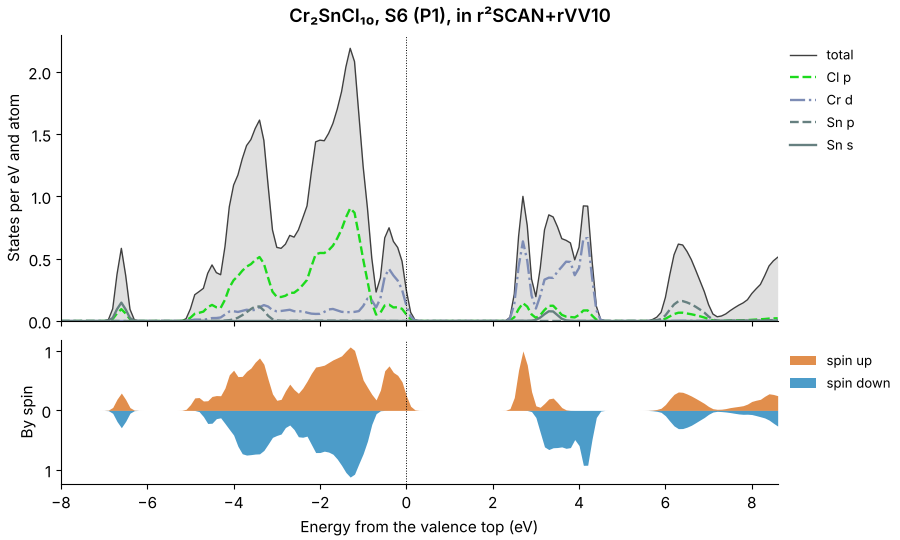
Density of states of S6, smeared by 0.1 eV. The gap on the k-mesh is 2.60 eV. The valence top has most weight on Cr d, and the conduction bottom on Cr d. No bands along a path were calculated for this cell of 52 atoms.

S7, an ordered state, has 52 atoms in the cell that was calculated.
Its relaxation, from the learned potential's structure, with the volume in Å³/atom, the pressure in GPa, the largest force in eV/Å and the energy in meV/atom above the last step's:
27.249 +0.81 0.324 +1.13
27.749 +0.57 0.317 +1.09
27.502 +0.08 0.015 0.00
Relaxed:
P1; a 11.843, b 11.866, c 12.900, α 66.4, β 84.4, γ 60.2
Cr 0.739 0.099 0.999
Cr 0.906 0.766 0.000
Cr 0.407 0.764 0.998
Cr 0.239 0.599 0.999
Cr 0.740 0.599 0.998
Cr 0.906 0.266 0.998
Cr 0.406 0.266 0.999
Cr 0.240 0.098 0.998
Sn 0.650 0.056 0.501
Sn 0.173 0.134 0.550
Sn 0.663 0.554 0.497
Sn 0.152 0.692 0.444
Cl 0.091 0.697 0.114
Cl 0.555 0.167 0.885
Cl 0.054 0.668 0.885
Cl 0.590 0.198 0.114
Cl 0.328 0.532 0.389
Cl 0.726 0.818 0.604
Cl 0.585 0.786 0.370
Cl 0.115 0.246 0.356
Cl 0.206 0.277 0.608
Cl 0.962 0.728 0.371
Cl 0.458 0.164 0.385
Cl 0.506 0.542 0.614
Cl 0.914 0.051 0.113
Cl 0.879 0.991 0.886
Cl 0.233 0.312 0.884
Cl 0.264 0.375 0.112
Cl 0.415 0.549 0.112
Cl 0.380 0.989 0.883
Cl 0.732 0.815 0.886
Cl 0.767 0.374 0.113
Cl 0.091 0.198 0.111
Cl 0.557 0.666 0.883
Cl 0.056 0.167 0.883
Cl 0.590 0.698 0.112
Cl 0.006 0.097 0.630
Cl 0.852 0.472 0.606
Cl 0.611 0.165 0.624
Cl 0.160 0.899 0.381
Cl 0.159 0.607 0.639
Cl 0.806 0.082 0.389
Cl 0.711 0.416 0.397
Cl 0.362 0.917 0.603
Cl 0.912 0.552 0.114
Cl 0.880 0.491 0.884
Cl 0.233 0.813 0.884
Cl 0.267 0.872 0.112
Cl 0.413 0.051 0.112
Cl 0.379 0.490 0.885
Cl 0.732 0.314 0.884
Cl 0.764 0.875 0.113
Cr has 6 Cl at 2.34–2.35 Å; Sn has 4 Cl at 2.30 Å.
By those neighbours, the Cr polyhedra share edges with one another and form sheets; no two Sn share an anion. All the bonds between cations and anions together form isolated groups and sheets.

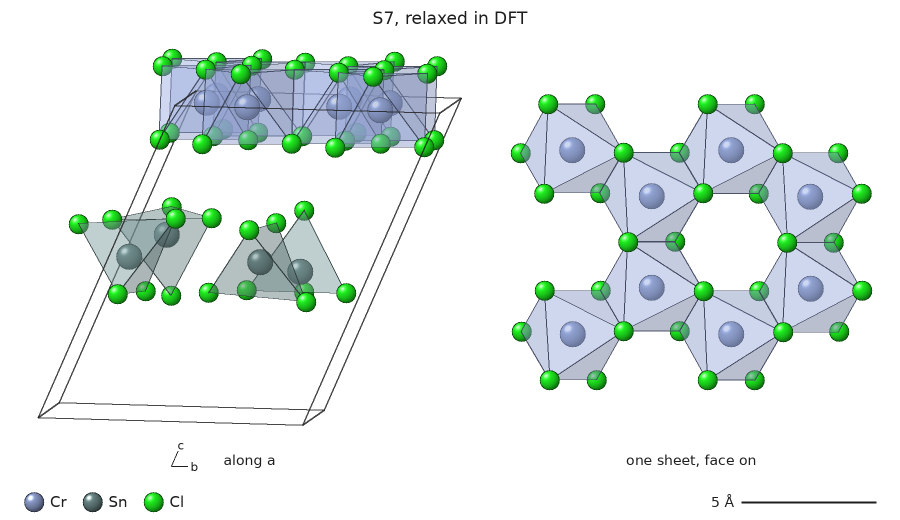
S7, relaxed in DFT, seen along a (left) and as one sheet, face on (right), with its conventional cell outlined. Polyhedra are drawn round Cr and Sn.

Volume 27.50 Å³/atom. Energy +3.6 meV/atom above DFT's lowest, where the learned potential had +0.8 above its own lowest of these.
On the final k-mesh, 3×3×2, the largest force is 0.016 eV/Å.
The gap is 2.59 eV, and the smallest direct one 2.64 eV.
The valence top lies at k = (0.000, 0.000, 0.500) in the calculated cell's axes in the up spin, and is 69% Cr d and 30% Cl p. Its inverse masses along x, y and z are 0.45, 0.27 and 0.06 per electron mass.
The conduction bottom lies at k = (-0.333, 0.333, 0.500) in the calculated cell's axes in the up spin, and is 80% Cr d and 18% Cl p. Its inverse masses along x, y and z are 0.11, 0.18 and 0.04 per electron mass.
The net moment's size is 24.00 μB for the 52 atoms, with Cr 2.71 in the atoms' spheres.
The relaxation and the bands in r²SCAN+rVV10 took 24403 s on 16 CPU cores (AMD EPYC).
The density of states per eV and atom, smeared by 0.1 eV, against the energy in eV from the valence top. An orbital's share counts only what lies in the atoms' spheres. Energies with no states are left out. Columns: total, Cl p, Cr d, Sn s, Sn p, up, down.
-6.8: 0.08 0.01 0.00 0.02 0.00 0.04 0.04
-6.6: 0.60 0.10 0.00 0.15 0.00 0.30 0.30
-6.4: 0.10 0.02 0.00 0.03 0.00 0.05 0.05
-5.0: 0.09 0.03 0.01 0.00 0.00 0.09 0.00
-4.8: 0.27 0.07 0.01 0.00 0.00 0.25 0.02
-4.6: 0.36 0.11 0.01 0.00 0.00 0.13 0.23
-4.4: 0.40 0.11 0.03 0.00 0.00 0.27 0.13
-4.2: 0.59 0.17 0.05 0.00 0.00 0.37 0.22
-4.0: 1.07 0.32 0.08 0.00 0.01 0.66 0.41
-3.8: 1.30 0.40 0.08 0.00 0.04 0.57 0.73
-3.6: 1.55 0.48 0.09 0.00 0.11 0.76 0.79
-3.4: 1.59 0.51 0.11 0.00 0.12 0.87 0.72
-3.2: 1.05 0.34 0.11 0.00 0.04 0.49 0.56
-3.0: 0.58 0.19 0.08 0.00 0.00 0.19 0.40
-2.8: 0.61 0.20 0.08 0.00 0.00 0.28 0.32
-2.6: 0.69 0.23 0.08 0.00 0.00 0.39 0.30
-2.4: 0.73 0.26 0.07 0.00 0.00 0.32 0.41
-2.2: 1.21 0.44 0.07 0.00 0.00 0.66 0.55
-2.0: 1.46 0.55 0.06 0.00 0.00 0.73 0.73
-1.8: 1.46 0.56 0.07 0.00 0.00 0.75 0.71
-1.6: 1.84 0.71 0.10 0.00 0.00 0.96 0.88
-1.4: 2.19 0.89 0.08 0.00 0.00 1.12 1.07
-1.2: 1.99 0.83 0.06 0.00 0.00 0.91 1.07
-1.0: 1.20 0.48 0.12 0.00 0.00 0.49 0.71
-0.8: 0.46 0.13 0.17 0.00 0.00 0.26 0.20
-0.6: 0.35 0.07 0.19 0.00 0.00 0.35 0.00
-0.4: 0.75 0.13 0.42 0.00 0.00 0.75 0.00
-0.2: 0.59 0.11 0.32 0.00 0.00 0.59 0.00
0.0: 0.24 0.05 0.12 0.00 0.00 0.24 0.00
0.2: 0.01 0.00 0.00 0.00 0.00 0.01 0.00
2.4: 0.03 0.00 0.02 0.00 0.00 0.03 0.00
2.6: 0.68 0.09 0.44 0.00 0.00 0.68 0.00
2.8: 0.77 0.12 0.49 0.00 0.00 0.77 0.00
3.0: 0.17 0.02 0.10 0.00 0.00 0.07 0.11
3.2: 0.70 0.08 0.34 0.05 0.00 0.09 0.61
3.4: 0.90 0.15 0.34 0.09 0.00 0.26 0.65
3.6: 0.66 0.05 0.45 0.02 0.00 0.03 0.63
3.8: 0.62 0.03 0.47 0.00 0.00 0.00 0.62
4.0: 0.60 0.05 0.43 0.00 0.00 0.00 0.60
4.2: 0.92 0.08 0.66 0.00 0.00 0.00 0.92
4.4: 0.11 0.01 0.08 0.00 0.00 0.00 0.11
6.0: 0.09 0.01 0.00 0.00 0.02 0.05 0.04
6.2: 0.54 0.06 0.00 0.00 0.13 0.28 0.27
6.4: 0.68 0.07 0.00 0.00 0.18 0.34 0.34
6.6: 0.65 0.07 0.00 0.00 0.18 0.32 0.33
6.8: 0.33 0.04 0.00 0.00 0.09 0.16 0.17
7.0: 0.03 0.00 0.00 0.00 0.01 0.01 0.01
7.2: 0.03 0.00 0.00 0.00 0.00 0.02 0.01
7.4: 0.08 0.00 0.00 0.00 0.00 0.04 0.04
7.6: 0.09 0.00 0.00 0.00 0.00 0.05 0.04
7.8: 0.18 0.01 0.00 0.00 0.01 0.09 0.08
8.0: 0.17 0.01 0.00 0.00 0.00 0.11 0.06
8.2: 0.32 0.01 0.00 0.00 0.01 0.23 0.09
8.4: 0.42 0.02 0.00 0.00 0.01 0.25 0.17
8.6: 0.50 0.02 0.00 0.00 0.01 0.25 0.26

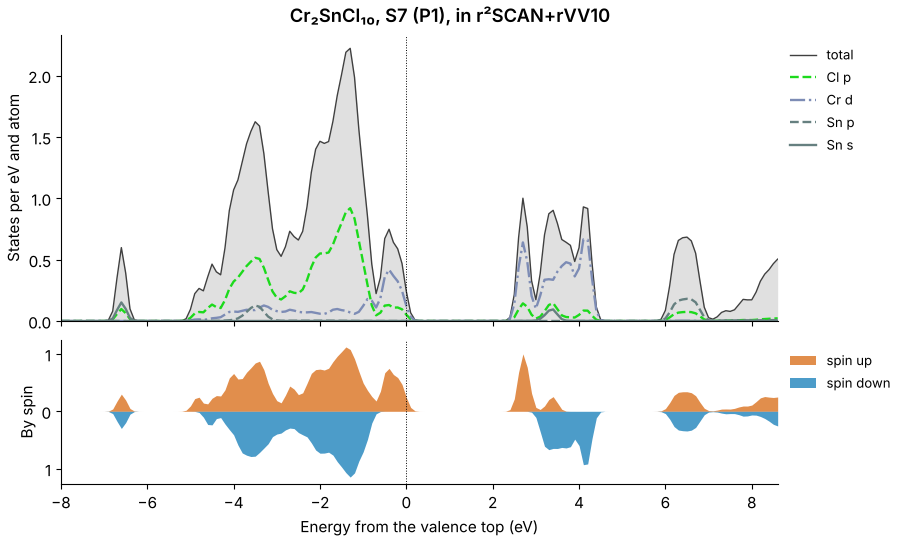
Density of states of S7, smeared by 0.1 eV. The gap on the k-mesh is 2.59 eV. The valence top has most weight on Cr d, and the conduction bottom on Cr d. No bands along a path were calculated for this cell of 52 atoms.

S8, an ordered state, has 52 atoms in the cell that was calculated.
Its relaxation, from the learned potential's structure, with the volume in Å³/atom, the pressure in GPa, the largest force in eV/Å and the energy in meV/atom above the last step's:
26.960 +0.87 0.321 +1.11
27.448 +0.61 0.310 +1.07
27.205 +0.09 0.007 -0.01
27.113 +0.14 0.008 0.00
Relaxed:
P1; a 5.917, b 10.295, c 23.161, α 90.0, β 92.2, γ 90.0
Cr 0.489 0.755 0.996
Cr 0.988 0.921 0.996
Cr 0.993 0.254 0.995
Cr 0.494 0.421 0.995
Cr 0.735 0.256 0.494
Cr 0.236 0.424 0.494
Cr 0.237 0.757 0.496
Cr 0.737 0.923 0.496
Sn 0.082 0.509 0.745
Sn 0.146 0.009 0.746
Sn 0.865 0.089 0.245
Sn 0.366 0.591 0.245
Cl 0.654 0.912 0.938
Cl 0.155 0.764 0.939
Cl 0.634 0.589 0.939
Cl 0.569 0.767 0.554
Cl 0.068 0.913 0.554
Cl 0.593 0.091 0.552
Cl 0.320 0.619 0.809
Cl 0.909 0.119 0.682
Cl 0.848 0.645 0.691
Cl 0.373 0.873 0.695
Cl 0.162 0.411 0.937
Cl 0.661 0.265 0.937
Cl 0.129 0.087 0.938
Cl 0.068 0.266 0.552
Cl 0.570 0.413 0.552
Cl 0.098 0.589 0.553
Cl 0.917 0.898 0.807
Cl 0.310 0.398 0.684
Cl 0.379 0.146 0.799
Cl 0.855 0.373 0.796
Cl 0.903 0.414 0.436
Cl 0.402 0.267 0.436
Cl 0.876 0.089 0.437
Cl 0.327 0.264 0.053
Cl 0.827 0.412 0.053
Cl 0.351 0.587 0.053
Cl 0.098 0.964 0.304
Cl 0.143 0.465 0.302
Cl 0.590 0.465 0.189
Cl 0.377 0.591 0.438
Cl 0.404 0.913 0.437
Cl 0.905 0.766 0.438
Cl 0.643 0.216 0.302
Cl 0.820 0.766 0.055
Cl 0.320 0.911 0.054
Cl 0.850 0.089 0.053
Cl 0.599 0.717 0.304
Cl 0.088 0.215 0.188
Cl 0.134 0.717 0.187
Cl 0.632 0.963 0.187
Cr has 6 Cl at 2.34–2.35 Å; Sn has 4 Cl at 2.30 Å.
By those neighbours, the Cr polyhedra share edges with one another and form sheets; no two Sn share an anion. All the bonds between cations and anions together form isolated groups and sheets.

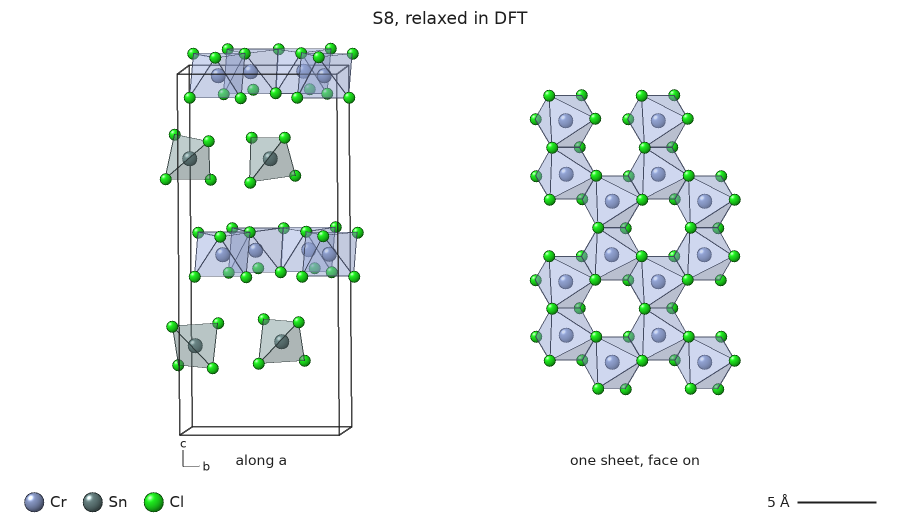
S8, relaxed in DFT, seen along a (left) and as one sheet, face on (right), with its conventional cell outlined. Polyhedra are drawn round Cr and Sn.

Volume 27.11 Å³/atom. Energy +3.6 meV/atom above DFT's lowest, where the learned potential had +1.0 above its own lowest of these.
On the final k-mesh, 4×3×1, the largest force is 0.013 eV/Å.
The gap is 2.60 eV, and the smallest direct one 2.64 eV.
The valence top lies at k = (0.000, 0.000, 0.000) in the calculated cell's axes in the up spin, and is 69% Cr d and 30% Cl p, 2-fold degenerate or nearly so. Its inverse masses along x, y and z, as a mean over those bands, are 0.47, 0.26 and 0.00 per electron mass.
The conduction bottom lies at k = (-0.250, 0.333, 0.000) in the calculated cell's axes in the up spin, and is 80% Cr d and 18% Cl p. Its inverse masses along x, y and z are 0.24, 0.23 and 0.04 per electron mass.
The net moment's size is 24.00 μB for the 52 atoms, with Cr 2.71 in the atoms' spheres.
The relaxation and the bands in r²SCAN+rVV10 took 34065 s on 16 CPU cores (Intel(R) Xeon(R) Processor @ 2.80GHz).
The density of states per eV and atom, smeared by 0.1 eV, against the energy in eV from the valence top. An orbital's share counts only what lies in the atoms' spheres. Energies with no states are left out. Columns: total, Cl p, Cr d, Sn s, Sn p, up, down.
-6.8: 0.10 0.02 0.00 0.03 0.00 0.05 0.05
-6.6: 0.59 0.10 0.00 0.15 0.00 0.29 0.30
-6.4: 0.08 0.01 0.00 0.02 0.00 0.04 0.04
-5.0: 0.11 0.03 0.01 0.00 0.00 0.11 0.00
-4.8: 0.23 0.07 0.01 0.00 0.00 0.21 0.02
-4.6: 0.39 0.11 0.02 0.00 0.00 0.17 0.23
-4.4: 0.38 0.11 0.02 0.00 0.00 0.25 0.13
-4.2: 0.63 0.18 0.06 0.00 0.00 0.40 0.23
-4.0: 1.10 0.33 0.08 0.00 0.01 0.67 0.43
-3.8: 1.32 0.41 0.08 0.00 0.05 0.57 0.75
-3.6: 1.44 0.45 0.08 0.00 0.10 0.70 0.74
-3.4: 1.60 0.51 0.11 0.00 0.12 0.89 0.72
-3.2: 1.06 0.34 0.12 0.00 0.04 0.50 0.55
-3.0: 0.59 0.19 0.08 0.00 0.00 0.17 0.43
-2.8: 0.64 0.21 0.09 0.00 0.00 0.35 0.29
-2.6: 0.67 0.23 0.08 0.00 0.00 0.33 0.34
-2.4: 0.83 0.29 0.08 0.00 0.00 0.38 0.44
-2.2: 1.22 0.45 0.06 0.00 0.00 0.63 0.59
-2.0: 1.46 0.55 0.06 0.00 0.00 0.75 0.71
-1.8: 1.49 0.56 0.09 0.00 0.00 0.80 0.69
-1.6: 1.67 0.65 0.08 0.00 0.00 0.86 0.81
-1.4: 2.03 0.83 0.07 0.00 0.00 1.01 1.03
-1.2: 2.07 0.87 0.07 0.00 0.00 0.99 1.08
-1.0: 1.22 0.49 0.12 0.00 0.00 0.51 0.72
-0.8: 0.51 0.15 0.16 0.00 0.00 0.27 0.23
-0.6: 0.36 0.07 0.19 0.00 0.00 0.35 0.01
-0.4: 0.75 0.13 0.42 0.00 0.00 0.75 0.00
-0.2: 0.59 0.11 0.32 0.00 0.00 0.59 0.00
0.0: 0.24 0.05 0.12 0.00 0.00 0.24 0.00
0.2: 0.01 0.00 0.00 0.00 0.00 0.01 0.00
2.4: 0.03 0.00 0.02 0.00 0.00 0.03 0.00
2.6: 0.69 0.10 0.44 0.00 0.00 0.69 0.00
2.8: 0.76 0.11 0.48 0.00 0.00 0.75 0.00
3.0: 0.20 0.03 0.10 0.01 0.00 0.07 0.13
3.2: 0.74 0.09 0.34 0.06 0.00 0.12 0.62
3.4: 0.84 0.13 0.35 0.08 0.00 0.21 0.63
3.6: 0.64 0.05 0.43 0.01 0.00 0.04 0.61
3.8: 0.62 0.03 0.47 0.00 0.00 0.00 0.62
4.0: 0.61 0.05 0.44 0.00 0.00 0.00 0.61
4.2: 0.90 0.08 0.65 0.00 0.00 0.00 0.90
4.4: 0.11 0.01 0.08 0.00 0.00 0.00 0.11
5.8: 0.04 0.00 0.00 0.00 0.01 0.02 0.02
6.0: 0.20 0.02 0.00 0.00 0.05 0.11 0.10
6.2: 0.53 0.06 0.00 0.00 0.13 0.27 0.26
6.4: 0.62 0.07 0.00 0.00 0.16 0.31 0.31
6.6: 0.49 0.05 0.00 0.00 0.13 0.24 0.25
6.8: 0.31 0.04 0.00 0.00 0.09 0.15 0.16
7.0: 0.12 0.01 0.00 0.00 0.03 0.06 0.06
7.2: 0.03 0.00 0.00 0.00 0.00 0.02 0.02
7.4: 0.06 0.00 0.00 0.00 0.00 0.03 0.03
7.6: 0.10 0.00 0.00 0.00 0.00 0.06 0.05
7.8: 0.14 0.01 0.00 0.00 0.00 0.07 0.07
8.0: 0.22 0.01 0.00 0.00 0.00 0.15 0.07
8.2: 0.29 0.01 0.00 0.00 0.00 0.19 0.10
8.4: 0.45 0.02 0.00 0.00 0.01 0.28 0.17
8.6: 0.51 0.02 0.00 0.00 0.01 0.25 0.26

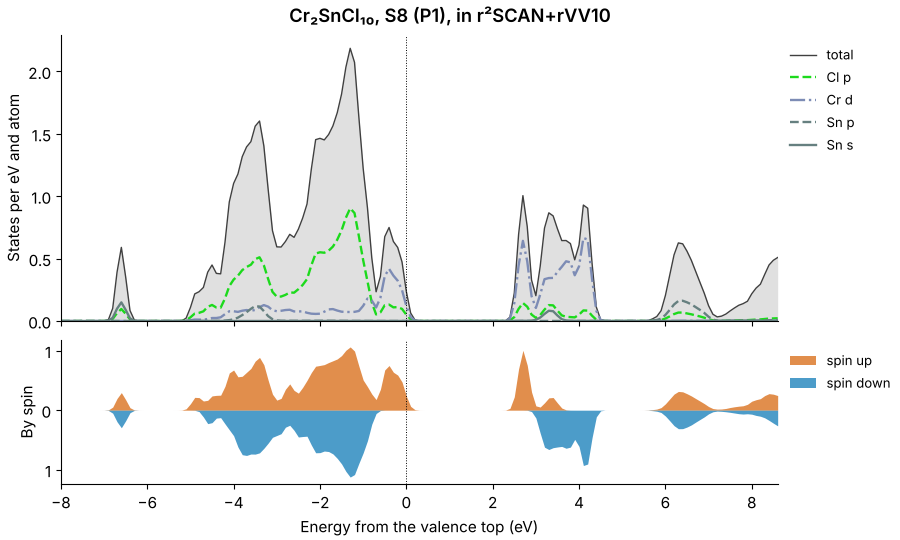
Density of states of S8, smeared by 0.1 eV. The gap on the k-mesh is 2.60 eV. The valence top has most weight on Cr d, and the conduction bottom on Cr d. No bands along a path were calculated for this cell of 52 atoms.
